# The electronic structure of NaCr3Cl8O, state by state (part 2 of 2)

The nominal charges in NaCr3Cl8O are Na +1, Cr +3, Cl -1 and O -2. A search with a learned interatomic potential found its low states, of which a few were chosen to stand for the rest. The states were relaxed in DFT (VASP 6.6.1, r²SCAN+rVV10, PAW, a cutoff of 600 eV, no spin-orbit coupling and no U), keeping their symmetry. They were picked by the potential's energies, as the lowest states of the close polymorphs and of some unlike ones, with samples of the orderings, so some low states are left out. The relaxations used a coarser k-mesh than the final energies and bands. Spins started parallel, so other magnetic orders weren't tried here. A structure is given by its space group, its conventional cell in Å and degrees, and one atom of each site, with its Wyckoff position and fractional coordinates. Wave vectors and meshes refer to the primitive cell that was calculated, which isn't always the one printed. An atom's neighbours are those within 1.2 times the distance of its nearest, with each distance scaled by the two atoms' covalent radii, and any within the sum of those radii.

F3-129, an ordering of polymorph F3, has 52 atoms in the cell that was calculated.
Relaxed:
P1; a 9.043, b 9.229, c 13.527, α 101.1, β 95.5, γ 99.0
Na 0.177 0.761 0.980
Na 0.210 0.174 0.635
Na 0.866 0.190 0.118
Na 0.807 0.408 0.773
Cr 0.697 0.758 0.905
Cr 0.173 0.905 0.240
Cr 0.873 0.712 0.142
Cr 0.366 0.853 0.461
Cr 0.354 0.528 0.778
Cr 0.205 0.579 0.583
Cr 0.171 0.245 0.888
Cr 0.682 0.428 0.247
Cr 0.348 0.197 0.125
Cr 0.860 0.362 0.469
Cr 0.877 0.044 0.778
Cr 0.709 0.073 0.581
Cl 0.266 0.393 0.064
Cl 0.282 0.745 0.741
Cl 0.461 0.006 0.622
Cl 0.807 0.870 0.624
Cl 0.925 0.493 0.197
Cl 0.941 0.867 0.302
Cl 0.122 0.133 0.191
Cl 0.266 0.055 0.959
Cl 0.271 0.712 0.297
Cl 0.285 0.059 0.406
Cl 0.134 0.794 0.520
Cl 0.102 0.418 0.424
Cl 0.406 0.303 0.824
Cl 0.458 0.675 0.950
Cl 0.430 0.641 0.515
Cl 0.630 0.959 0.848
Cl 0.607 0.596 0.745
Cl 0.767 0.898 0.073
Cl 0.953 0.526 0.624
Cl 0.403 0.973 0.170
Cl 0.593 0.270 0.083
Cl 0.440 0.355 0.285
Cl 0.623 0.634 0.191
Cl 0.793 0.564 0.972
Cl 0.761 0.219 0.304
Cl 0.767 0.560 0.412
Cl 0.636 0.292 0.535
Cl 0.605 0.917 0.415
Cl 0.935 0.824 0.856
Cl 0.929 0.219 0.939
Cl 0.935 0.150 0.515
Cl 0.121 0.472 0.844
O 0.069 0.779 0.122
O 0.783 0.169 0.713
O 0.274 0.436 0.647
O 0.080 0.118 0.769
Na has 5 or 6 Cl/O at 2.17–3.24 Å (uncounted ones from 3.22); Cr has 6 Cl/O at 1.83–2.58 Å.
By those neighbours, the Na polyhedra share corners with one another and form isolated groups; the Cr polyhedra share edges with one another and form sheets. All the bonds between cations and anions together form a three-dimensional network.
Volume 20.86 Å³/atom. Energy +17.1 meV/atom above DFT's lowest, where the learned potential had +15.9 above its own lowest of these.
On the final k-mesh, 3×3×2, the largest force is 0.021 eV/Å.
The gap is 0.48 eV, and the smallest direct one 0.49 eV.
The valence top lies at k = (0.333, 0.000, 0.000) in the calculated cell's axes in the up spin, and is 65% Cr d and 31% O p. Its inverse masses along x, y and z are 0.02, 0.03 and 0.01 per electron mass.
The conduction bottom lies at k = (0.000, 0.000, 0.500) in the calculated cell's axes in the up spin, and is 82% Cr d and 15% Cl p. Its inverse masses along x, y and z are 0.13, 0.04 and 0.08 per electron mass.
The net moment's size is 36.00 μB for the 52 atoms, with O 0.07 to 0.11 and Cr 2.65 to 2.72 in the atoms' spheres.
The relaxation and the bands in r²SCAN+rVV10 took 15352 s on 60 CPU cores (Intel(R) Xeon(R) Processor), not counting earlier runs of it.

F3-2, an ordered state of polymorph F2, has 52 atoms in the cell that was calculated.
Its relaxation, from the learned potential's structure, with the volume in Å³/atom, the pressure in GPa, the largest force in eV/Å and the energy in meV/atom above the last step's:
20.562 +0.57 0.172 +0.43
20.976 +0.02 0.167 +0.94
20.608 +0.09 0.021 0.00
Relaxed:
P1; a 8.596, b 11.421, c 11.659, α 80.8, β 82.6, γ 72.1
Na 0.722 0.634 0.800
Na 0.707 0.967 0.132
Na 0.245 0.007 0.852
Na 0.231 0.339 0.184
Cr 0.291 0.764 0.094
Cr 0.811 0.929 0.760
Cr 0.147 0.712 0.890
Cr 0.655 0.881 0.561
Cr 0.634 0.546 0.216
Cr 0.806 0.603 0.442
Cr 0.805 0.262 0.094
Cr 0.319 0.428 0.768
Cr 0.662 0.210 0.891
Cr 0.147 0.371 0.542
Cr 0.141 0.045 0.225
Cr 0.297 0.092 0.424
Cl 0.769 0.372 0.906
Cl 0.745 0.699 0.253
Cl 0.569 0.982 0.365
Cl 0.188 0.933 0.409
Cl 0.059 0.540 0.846
Cl 0.869 0.810 0.946
Cl 0.087 0.823 0.705
Cl 0.913 0.093 0.807
Cl 0.764 0.041 0.575
Cl 0.907 0.761 0.473
Cl 0.883 0.482 0.619
Cl 0.548 0.379 0.180
Cl 0.567 0.655 0.032
Cl 0.561 0.710 0.536
Cl 0.389 0.929 0.124
Cl 0.373 0.655 0.284
Cl 0.070 0.492 0.365
Cl 0.690 0.453 0.405
Cl 0.563 0.044 0.860
Cl 0.386 0.319 0.953
Cl 0.579 0.318 0.700
Cl 0.404 0.595 0.804
Cl 0.184 0.602 0.078
Cl 0.208 0.275 0.731
Cl 0.263 0.521 0.579
Cl 0.392 0.263 0.448
Cl 0.383 0.992 0.620
Cl 0.039 0.880 0.177
Cl 0.084 0.164 0.038
Cl 0.045 0.213 0.511
Cl 0.894 0.434 0.138
Cl 0.866 0.151 0.280
O 0.714 0.154 0.043
O 0.713 0.824 0.712
O 0.239 0.820 0.941
O 0.239 0.150 0.273
Na has 6 Cl/O at 2.22–3.09 Å; Cr has 6 Cl/O at 1.85–2.48 Å.
By those neighbours, no two Na share an anion; the Cr polyhedra share edges with one another and form sheets. All the bonds between cations and anions together form a three-dimensional network.

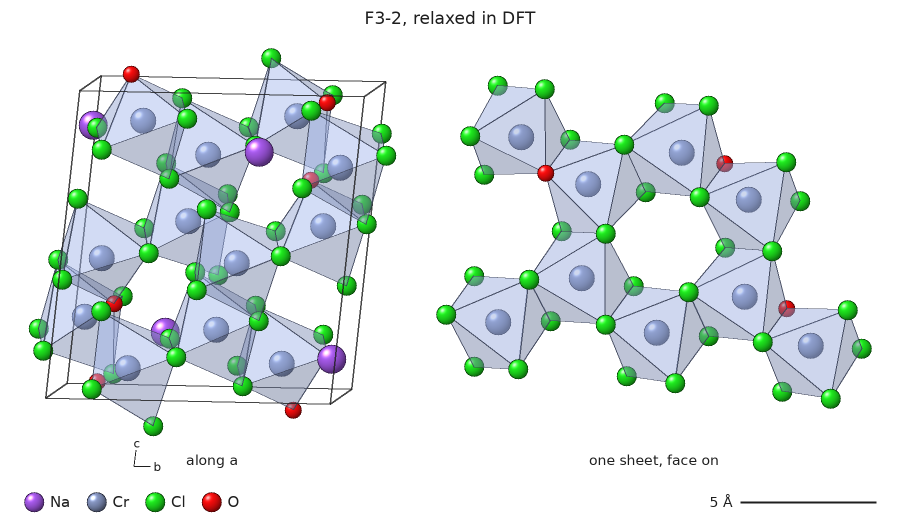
F3-2, relaxed in DFT, seen along a (left) and as one sheet, face on (right), with its conventional cell outlined. Polyhedra are drawn round Cr, and the bonds of Na are left out.

Volume 20.61 Å³/atom. Energy +5.5 meV/atom above DFT's lowest, where the learned potential had +3.8 above its own lowest of these.
On the final k-mesh, 3×2×2, the largest force is 0.022 eV/Å.
The gap is 1.10 eV, and the smallest direct one 1.12 eV.
The valence top lies at k = (0.333, 0.500, 0.000) in the calculated cell's axes in the up spin, and is 59% Cr d, 36% O p and 4% Cl p. Its inverse masses along x, y and z are 0.07, 0.02 and 0.06 per electron mass.
The conduction bottom lies at k = (0.000, 0.000, 0.000) in the calculated cell's axes in the up spin, and is 83% Cr d and 14% Cl p. Its inverse masses along x, y and z are 0.14, 0.05 and 0.26 per electron mass.
The net moment's size is 36.00 μB for the 52 atoms, with O 0.09 and Cr 2.66 to 2.71 in the atoms' spheres.
The relaxation and the bands in r²SCAN+rVV10 took 4715 s on 60 CPU cores (AMD EPYC).
The density of states per eV and atom, smeared by 0.1 eV, against the energy in eV from the valence top. An orbital's share counts only what lies in the atoms' spheres. Energies with no states are left out. Columns: total, O p, Cl p, Cr d, up, down.
-6.4: 0.04 0.00 0.01 0.00 0.04 0.00
-6.2: 0.20 0.00 0.06 0.01 0.19 0.01
-6.0: 0.40 0.01 0.11 0.02 0.27 0.14
-5.8: 0.51 0.01 0.14 0.02 0.27 0.24
-5.6: 0.67 0.02 0.18 0.04 0.41 0.25
-5.4: 0.98 0.02 0.28 0.07 0.61 0.37
-5.2: 1.24 0.03 0.36 0.10 0.66 0.58
-5.0: 1.20 0.04 0.34 0.11 0.60 0.60
-4.8: 1.19 0.06 0.34 0.12 0.60 0.58
-4.6: 1.16 0.08 0.32 0.15 0.60 0.55
-4.4: 1.15 0.09 0.32 0.15 0.57 0.57
-4.2: 1.03 0.08 0.29 0.14 0.47 0.56
-4.0: 0.99 0.08 0.28 0.13 0.42 0.57
-3.8: 0.92 0.05 0.28 0.11 0.46 0.46
-3.6: 0.94 0.04 0.31 0.10 0.50 0.44
-3.4: 1.09 0.05 0.37 0.10 0.58 0.51
-3.2: 1.14 0.05 0.39 0.10 0.60 0.54
-3.0: 1.12 0.06 0.39 0.10 0.57 0.56
-2.8: 1.19 0.07 0.42 0.11 0.60 0.59
-2.6: 1.19 0.08 0.42 0.11 0.61 0.58
-2.4: 1.10 0.08 0.40 0.09 0.52 0.58
-2.2: 0.80 0.05 0.29 0.08 0.27 0.54
-2.0: 0.64 0.05 0.15 0.22 0.38 0.26
-1.8: 0.75 0.11 0.13 0.29 0.49 0.26
-1.6: 0.62 0.03 0.09 0.34 0.57 0.05
-1.4: 0.46 0.00 0.06 0.29 0.46 0.00
-1.2: 0.40 0.01 0.05 0.26 0.40 0.00
-1.0: 0.36 0.01 0.04 0.24 0.36 0.00
-0.8: 0.31 0.04 0.02 0.18 0.31 0.00
-0.6: 0.07 0.01 0.01 0.04 0.07 0.00
-0.4: 0.02 0.01 0.00 0.01 0.02 0.00
-0.2: 0.18 0.06 0.00 0.09 0.18 0.00
0.0: 0.18 0.05 0.01 0.09 0.18 0.00
0.2: 0.01 0.00 0.00 0.01 0.01 0.00
1.0: 0.07 0.00 0.01 0.05 0.07 0.00
1.2: 0.38 0.00 0.05 0.25 0.38 0.00
1.4: 0.46 0.00 0.06 0.30 0.46 0.00
1.6: 0.39 0.00 0.05 0.26 0.38 0.01
1.8: 0.41 0.00 0.04 0.28 0.23 0.18
2.0: 0.38 0.00 0.02 0.27 0.03 0.35
2.2: 0.66 0.01 0.03 0.47 0.15 0.50
2.4: 0.87 0.02 0.05 0.61 0.25 0.62
2.6: 0.96 0.03 0.06 0.67 0.26 0.70
2.8: 1.10 0.02 0.06 0.80 0.09 1.00
3.0: 0.81 0.00 0.05 0.60 0.00 0.80
3.2: 0.41 0.00 0.03 0.31 0.00 0.41
3.4: 0.16 0.01 0.00 0.12 0.00 0.16
3.6: 0.26 0.02 0.01 0.19 0.00 0.26
3.8: 0.30 0.02 0.01 0.21 0.00 0.30
4.0: 0.30 0.02 0.01 0.20 0.00 0.30
4.2: 0.16 0.01 0.01 0.11 0.00 0.16
4.4: 0.01 0.00 0.00 0.00 0.00 0.01
5.2: 0.01 0.00 0.00 0.00 0.00 0.00
5.4: 0.01 0.00 0.00 0.00 0.00 0.01
5.6: 0.03 0.00 0.00 0.00 0.02 0.00
5.8: 0.06 0.00 0.00 0.00 0.04 0.02
6.0: 0.08 0.00 0.00 0.00 0.05 0.03
6.2: 0.13 0.00 0.01 0.00 0.08 0.06
6.4: 0.17 0.00 0.01 0.00 0.12 0.05
6.6: 0.29 0.00 0.01 0.01 0.18 0.11
6.8: 0.32 0.00 0.01 0.01 0.19 0.13
7.0: 0.34 0.00 0.01 0.01 0.20 0.13
7.2: 0.45 0.00 0.02 0.01 0.25 0.20
7.4: 0.48 0.00 0.02 0.01 0.27 0.21
7.6: 0.57 0.00 0.02 0.01 0.32 0.25
7.8: 0.65 0.00 0.03 0.01 0.35 0.30
8.0: 0.66 0.00 0.03 0.01 0.34 0.32
8.2: 0.65 0.00 0.03 0.01 0.32 0.33
8.4: 0.57 0.00 0.03 0.01 0.28 0.29

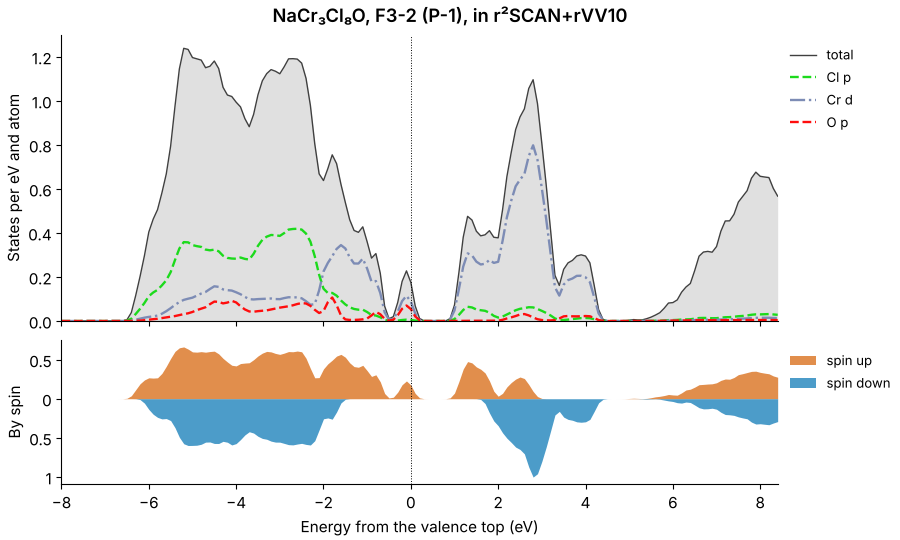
Density of states of F3-2, smeared by 0.1 eV. The gap on the k-mesh is 1.10 eV. The valence top has most weight on Cr d, and the conduction bottom on Cr d. No bands along a path were calculated for this cell of 52 atoms.

F3-27, an ordering of polymorph F3, has 52 atoms in the cell that was calculated.
Relaxed:
P1; a 8.668, b 9.675, c 13.579, α 96.7, β 101.5, γ 100.3
Na 0.328 0.539 0.849
Na 0.058 0.679 0.236
Na 0.824 0.034 0.828
Na 0.411 0.114 0.202
Cr 0.231 0.333 0.102
Cr 0.057 0.809 0.773
Cr 0.296 0.160 0.873
Cr 0.134 0.648 0.546
Cr 0.472 0.667 0.226
Cr 0.419 0.805 0.425
Cr 0.756 0.833 0.097
Cr 0.551 0.309 0.773
Cr 0.800 0.655 0.869
Cr 0.629 0.148 0.549
Cr 0.988 0.172 0.203
Cr 0.911 0.314 0.434
Cl 0.596 0.751 0.932
Cl 0.956 0.544 0.389
Cl 0.130 0.257 0.372
Cl 0.518 0.084 0.827
Cl 0.229 0.928 0.930
Cl 0.101 0.039 0.725
Cl 0.963 0.756 0.036
Cl 0.289 0.750 0.709
Cl 0.916 0.713 0.604
Cl 0.183 0.856 0.475
Cl 0.585 0.922 0.595
Cl 0.701 0.616 0.155
Cl 0.296 0.574 0.063
Cl 0.360 0.594 0.491
Cl 0.002 0.395 0.148
Cl 0.411 0.433 0.260
Cl 0.088 0.255 0.930
Cl 0.756 0.222 0.270
Cl 0.462 0.042 0.389
Cl 0.651 0.749 0.383
Cl 0.020 0.579 0.821
Cl 0.726 0.427 0.927
Cl 0.600 0.539 0.723
Cl 0.447 0.259 0.043
Cl 0.784 0.251 0.710
Cl 0.409 0.210 0.604
Cl 0.684 0.365 0.488
Cl 0.085 0.420 0.592
Cl 0.806 0.060 0.047
Cl 0.860 0.100 0.493
Cl 0.535 0.884 0.159
Cl 0.944 0.939 0.249
O 0.323 0.731 0.290
O 0.869 0.816 0.816
O 0.365 0.320 0.818
O 0.169 0.167 0.153
Na has 5 or 6 Cl/O at 2.21–3.10 Å (uncounted ones from 3.17); Cr has 6 Cl/O at 1.84–2.48 Å.
By those neighbours, no two Na share an anion; the Cr polyhedra share edges with one another and form sheets. All the bonds between cations and anions together form a three-dimensional network.
Volume 20.85 Å³/atom. Energy +11.9 meV/atom above DFT's lowest, where the learned potential had +10.7 above its own lowest of these.
On the final k-mesh, 3×3×2, the largest force is 0.025 eV/Å.
The gap is 1.07 eV, and direct to within 0.005 eV.
The valence top lies at k = (-0.333, 0.333, 0.500) in the calculated cell's axes in the up spin, and is 59% Cr d, 36% O p and 4% Cl p. Its inverse masses along x, y and z are 0.09, 0.15 and 0.02 per electron mass.
The conduction bottom lies at k = (0.000, 0.000, 0.500) in the calculated cell's axes in the up spin, and is 82% Cr d and 16% Cl p. Its inverse masses along x, y and z are 0.05, 0.02 and 0.21 per electron mass.
The net moment's size is 36.00 μB for the 52 atoms, with O 0.09 to 0.10 and Cr 2.66 to 2.71 in the atoms' spheres.
The relaxation and the bands in r²SCAN+rVV10 took 15921 s on 60 CPU cores (Intel(R) Xeon(R) Processor).

F3-3, an ordered state, has 26 atoms in the cell that was calculated.
Its relaxation, from the learned potential's structure, with the volume in Å³/atom, the pressure in GPa, the largest force in eV/Å and the energy in meV/atom above the last step's:
20.515 +0.56 0.158 +0.44
20.928 +0.02 0.143 +1.05
20.511 +0.15 0.120 +0.06
20.590 -0.13 0.258 +0.42
20.523 +0.11 0.017 0.00
Relaxed:
P1; a 5.928, b 8.252, c 11.703, α 79.3, β 89.5, γ 71.8
Na 0.281 0.589 0.158
Na 0.912 0.420 0.818
Cr 0.548 0.928 0.896
Cr 0.870 0.254 0.231
Cr 0.471 0.154 0.133
Cr 0.746 0.488 0.457
Cr 0.093 0.810 0.771
Cr 0.179 0.614 0.575
Cl 0.417 0.887 0.085
Cl 0.582 0.445 0.639
Cl 0.228 0.880 0.588
Cl 0.071 0.315 0.056
Cl 0.284 0.116 0.307
Cl 0.853 0.982 0.208
Cl 0.594 0.186 0.935
Cl 0.872 0.530 0.264
Cl 0.733 0.221 0.421
Cl 0.123 0.351 0.549
Cl 0.355 0.639 0.382
Cl 0.162 0.071 0.819
Cl 0.941 0.758 0.959
Cl 0.798 0.748 0.485
Cl 0.482 0.670 0.867
Cl 0.699 0.976 0.712
O 0.082 0.611 0.726
O 0.566 0.337 0.159
Na has 5 Cl/O at 2.23–2.92 Å; Cr has 6 Cl/O at 1.84–2.49 Å.
By those neighbours, no two Na share an anion; the Cr polyhedra share edges with one another and form sheets. All the bonds between cations and anions together form a three-dimensional network.

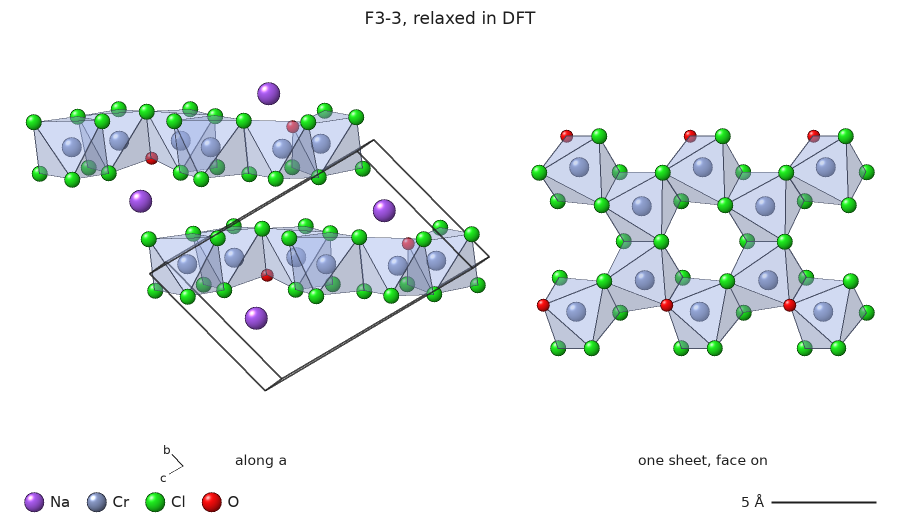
F3-3, relaxed in DFT, seen along a (left) and as one sheet, face on (right), with its conventional cell outlined. Polyhedra are drawn round Cr, and the bonds of Na are left out.

Volume 20.52 Å³/atom. Energy +4.8 meV/atom above DFT's lowest, where the learned potential had +4.0 above its own lowest of these.
On the final k-mesh, 4×3×2, the largest force is 0.014 eV/Å.
The gap is 1.11 eV, and the smallest direct one 1.12 eV.
The valence top lies at R_2 in the up spin, and is 60% Cr d, 35% O p and 4% Cl p. Its inverse masses along x, y and z are 0.21, 0.02 and 0.05 per electron mass.
The conduction bottom lies at X in the up spin, and is 82% Cr d and 14% Cl p. Its inverse masses along x, y and z are 0.20, 0.71 and 0.03 per electron mass.
The net moment's size is 18.00 μB for the 26 atoms, with O 0.09 and Cr 2.66 to 2.72 in the atoms' spheres.
The relaxation and the bands in r²SCAN+rVV10 took 2087 s on 60 CPU cores (Intel(R) Xeon(R) Processor).
The bands nearest the valence top, in eV from it, for the up spin:
Γ: -1.19 -1.09 -1.08 -0.96 -0.87 -0.75 -0.12 -0.09 1.16 1.25 1.40 1.43 1.48 1.57 1.72 1.77
X: -1.16 -1.13 -1.04 -0.99 -0.82 -0.73 -0.14 -0.01 1.11 1.29 1.40 1.44 1.51 1.57 1.65 1.69
Y: -1.22 -1.10 -1.05 -0.99 -0.88 -0.74 -0.12 -0.09 1.15 1.28 1.38 1.43 1.50 1.55 1.70 1.78
Z: -1.18 -1.11 -1.07 -1.04 -0.87 -0.73 -0.11 -0.08 1.29 1.33 1.41 1.51 1.56 1.66 1.76 1.83
R_2: -1.18 -1.11 -1.06 -1.04 -0.82 -0.75 -0.15 0.00 1.26 1.35 1.37 1.53 1.61 1.64 1.72 1.77
T_2: -1.23 -1.13 -1.07 -1.02 -0.88 -0.72 -0.11 -0.08 1.27 1.36 1.39 1.50 1.56 1.64 1.80 1.84
U_2: -1.19 -1.14 -1.08 -1.01 -0.84 -0.73 -0.14 -0.01 1.25 1.31 1.41 1.55 1.60 1.66 1.72 1.77
V_2: -1.15 -1.12 -1.06 -0.97 -0.84 -0.72 -0.14 -0.01 1.12 1.29 1.33 1.46 1.53 1.56 1.65 1.73
0.5 of the way from Γ to X: -1.18 -1.13 -1.06 -0.98 -0.85 -0.73 -0.12 -0.05 1.14 1.27 1.41 1.42 1.49 1.56 1.69 1.75
0.5 of the way from Y to Γ: -1.21 -1.10 -1.06 -0.97 -0.88 -0.74 -0.12 -0.09 1.15 1.27 1.38 1.43 1.49 1.56 1.71 1.78
0.5 of the way from Γ to Z: -1.17 -1.11 -1.08 -1.00 -0.87 -0.74 -0.12 -0.08 1.24 1.28 1.41 1.48 1.52 1.60 1.74 1.80
0.5 of the way from R_2 to Γ: -1.17 -1.10 -1.05 -1.03 -0.84 -0.74 -0.12 -0.05 1.22 1.29 1.41 1.49 1.54 1.58 1.74 1.76
0.5 of the way from Γ to T_2: -1.18 -1.12 -1.08 -1.00 -0.87 -0.74 -0.12 -0.08 1.23 1.29 1.41 1.48 1.52 1.60 1.74 1.81
0.5 of the way from U_2 to Γ: -1.17 -1.12 -1.07 -1.01 -0.84 -0.74 -0.13 -0.05 1.22 1.27 1.41 1.49 1.51 1.59 1.75 1.78
0.5 of the way from Γ to V_2: -1.19 -1.16 -1.07 -0.96 -0.87 -0.72 -0.12 -0.05 1.13 1.27 1.37 1.44 1.50 1.56 1.68 1.76
The bands nearest the valence top, in eV from it, for the down spin:
Γ: -2.36 -2.25 -2.24 -2.06 -2.03 -1.94 -1.83 -1.68 2.08 2.11 2.17 2.22 2.27 2.35 2.43 2.55
X: -2.43 -2.35 -2.28 -2.24 -2.15 -2.11 -1.83 -1.70 1.98 2.07 2.14 2.15 2.20 2.27 2.39 2.47
Y: -2.39 -2.33 -2.25 -2.20 -2.07 -1.98 -1.82 -1.69 2.09 2.11 2.20 2.22 2.23 2.34 2.43 2.52
Z: -2.37 -2.26 -2.23 -2.15 -2.06 -1.93 -1.85 -1.68 2.03 2.09 2.21 2.23 2.24 2.36 2.52 2.54
R_2: -2.43 -2.40 -2.30 -2.22 -2.16 -1.97 -1.83 -1.73 1.98 2.08 2.11 2.18 2.21 2.29 2.48 2.50
T_2: -2.32 -2.17 -2.15 -2.08 -2.06 -1.93 -1.82 -1.68 2.08 2.10 2.17 2.22 2.24 2.36 2.52 2.53
U_2: -2.43 -2.38 -2.33 -2.18 -2.12 -1.98 -1.87 -1.71 1.99 2.10 2.12 2.15 2.21 2.30 2.46 2.49
V_2: -2.46 -2.37 -2.30 -2.25 -2.17 -2.06 -1.83 -1.69 1.96 2.07 2.12 2.16 2.18 2.28 2.42 2.53
0.5 of the way from Γ to X: -2.42 -2.37 -2.33 -2.18 -2.15 -2.08 -1.82 -1.69 2.05 2.11 2.16 2.20 2.23 2.31 2.40 2.52
0.5 of the way from Y to Γ: -2.37 -2.27 -2.25 -2.11 -2.07 -1.96 -1.82 -1.68 2.09 2.11 2.18 2.23 2.26 2.35 2.43 2.53
0.5 of the way from Γ to Z: -2.37 -2.24 -2.19 -2.15 -2.06 -1.94 -1.84 -1.68 2.06 2.09 2.19 2.23 2.26 2.36 2.48 2.54
0.5 of the way from R_2 to Γ: -2.45 -2.33 -2.28 -2.17 -2.13 -2.01 -1.82 -1.69 2.06 2.12 2.13 2.21 2.24 2.32 2.44 2.53
0.5 of the way from Γ to T_2: -2.31 -2.26 -2.18 -2.16 -2.06 -1.95 -1.82 -1.67 2.06 2.09 2.20 2.23 2.25 2.36 2.47 2.54
0.5 of the way from U_2 to Γ: -2.44 -2.33 -2.27 -2.19 -2.13 -2.01 -1.84 -1.70 2.06 2.13 2.14 2.21 2.24 2.31 2.44 2.52
0.5 of the way from Γ to V_2: -2.46 -2.40 -2.31 -2.18 -2.14 -2.05 -1.82 -1.69 2.06 2.11 2.16 2.21 2.22 2.31 2.41 2.51
The density of states per eV and atom, smeared by 0.1 eV, against the energy in eV from the valence top. An orbital's share counts only what lies in the atoms' spheres. Energies with no states are left out. Columns: total, O p, Cl p, Cr d, up, down.
-6.2: 0.10 0.00 0.03 0.01 0.10 0.00
-6.0: 0.35 0.01 0.10 0.02 0.31 0.04
-5.8: 0.57 0.01 0.16 0.03 0.32 0.25
-5.6: 0.64 0.01 0.18 0.04 0.35 0.29
-5.4: 0.86 0.02 0.24 0.06 0.53 0.33
-5.2: 1.18 0.03 0.34 0.09 0.68 0.50
-5.0: 1.24 0.04 0.36 0.10 0.63 0.61
-4.8: 1.23 0.06 0.35 0.12 0.61 0.62
-4.6: 1.15 0.07 0.32 0.14 0.61 0.54
-4.4: 1.22 0.09 0.34 0.17 0.64 0.58
-4.2: 1.00 0.08 0.28 0.13 0.40 0.60
-4.0: 1.03 0.08 0.29 0.13 0.42 0.60
-3.8: 0.91 0.05 0.28 0.11 0.48 0.43
-3.6: 0.97 0.05 0.31 0.11 0.52 0.45
-3.4: 1.04 0.05 0.35 0.10 0.53 0.52
-3.2: 1.14 0.06 0.39 0.10 0.62 0.52
-3.0: 1.16 0.06 0.40 0.10 0.61 0.55
-2.8: 1.18 0.06 0.41 0.10 0.59 0.58
-2.6: 1.19 0.08 0.42 0.09 0.53 0.65
-2.4: 1.11 0.08 0.40 0.09 0.55 0.57
-2.2: 0.80 0.05 0.30 0.06 0.31 0.49
-2.0: 0.66 0.03 0.17 0.22 0.36 0.29
-1.8: 0.81 0.09 0.13 0.36 0.55 0.26
-1.6: 0.60 0.04 0.09 0.30 0.50 0.11
-1.4: 0.34 0.00 0.05 0.21 0.34 0.00
-1.2: 0.57 0.01 0.08 0.36 0.57 0.00
-1.0: 0.44 0.02 0.05 0.29 0.44 0.00
-0.8: 0.28 0.04 0.02 0.17 0.28 0.00
-0.6: 0.07 0.01 0.01 0.04 0.07 0.00
-0.2: 0.17 0.05 0.00 0.08 0.17 0.00
0.0: 0.20 0.06 0.01 0.10 0.20 0.00
0.2: 0.01 0.00 0.00 0.00 0.01 0.00
1.0: 0.03 0.00 0.00 0.02 0.03 0.00
1.2: 0.26 0.00 0.03 0.17 0.26 0.00
1.4: 0.46 0.00 0.06 0.30 0.46 0.00
1.6: 0.50 0.00 0.07 0.33 0.50 0.00
1.8: 0.29 0.00 0.04 0.19 0.28 0.01
2.0: 0.33 0.00 0.01 0.23 0.02 0.31
2.2: 0.78 0.01 0.03 0.55 0.11 0.67
2.4: 0.75 0.03 0.04 0.52 0.29 0.46
2.6: 1.08 0.04 0.06 0.75 0.30 0.77
2.8: 0.96 0.01 0.05 0.70 0.06 0.90
3.0: 0.96 0.00 0.06 0.72 0.00 0.96
3.2: 0.51 0.00 0.03 0.38 0.00 0.51
3.4: 0.09 0.01 0.00 0.06 0.00 0.09
3.6: 0.32 0.03 0.01 0.23 0.00 0.32
3.8: 0.31 0.02 0.01 0.21 0.00 0.31
4.0: 0.30 0.02 0.01 0.20 0.00 0.30
4.2: 0.17 0.01 0.01 0.11 0.00 0.17
5.2: 0.01 0.00 0.00 0.00 0.01 0.00
5.4: 0.01 0.00 0.00 0.00 0.00 0.00
5.6: 0.01 0.00 0.00 0.00 0.01 0.00
5.8: 0.04 0.00 0.00 0.00 0.04 0.01
6.0: 0.08 0.00 0.00 0.00 0.05 0.03
6.2: 0.14 0.00 0.01 0.00 0.10 0.05
6.4: 0.18 0.00 0.01 0.00 0.11 0.07
6.6: 0.24 0.00 0.01 0.01 0.12 0.12
6.8: 0.29 0.00 0.01 0.00 0.20 0.09
7.0: 0.34 0.00 0.01 0.01 0.22 0.12
7.2: 0.41 0.00 0.02 0.01 0.24 0.17
7.4: 0.49 0.00 0.02 0.01 0.28 0.21
7.6: 0.61 0.00 0.03 0.01 0.36 0.25
7.8: 0.62 0.00 0.03 0.01 0.34 0.28
8.0: 0.74 0.01 0.03 0.02 0.37 0.36
8.2: 0.67 0.00 0.03 0.02 0.33 0.34

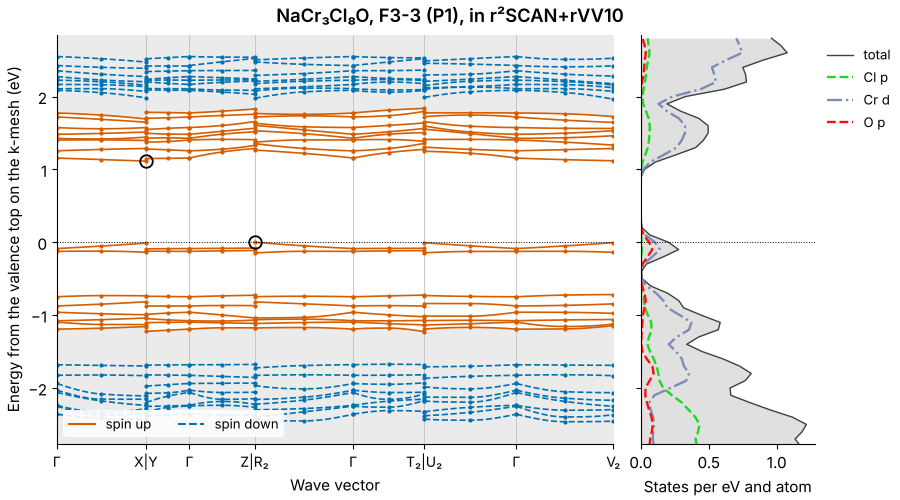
Bands and density of states of F3-3, in its cell of 26 atoms. The gap is 1.11 eV and indirect. The valence top lies at R₂ with most weight on Cr d, and the conduction bottom at X with most on Cr d. Dots are calculated levels and lines join them in order of energy; only 16 bands round the valence top were kept for each spin, and any others lie in the grey areas. Rings mark the band edges.

F3-7, an ordering of polymorph F3, has 52 atoms in the cell that was calculated.
Relaxed:
P1; a 8.902, b 9.002, c 13.955, α 96.8, β 100.9, γ 98.6
Na 0.319 0.635 0.949
Na 0.929 0.838 0.343
Na 0.827 0.058 0.845
Na 0.448 0.097 0.276
Cr 0.257 0.345 0.103
Cr 0.063 0.808 0.764
Cr 0.296 0.161 0.874
Cr 0.141 0.641 0.543
Cr 0.466 0.644 0.202
Cr 0.428 0.825 0.436
Cr 0.757 0.837 0.091
Cr 0.577 0.322 0.755
Cr 0.817 0.661 0.864
Cr 0.623 0.125 0.535
Cr 0.957 0.138 0.196
Cr 0.909 0.300 0.426
Cl 0.608 0.752 0.920
Cl 0.274 0.751 0.274
Cl 0.975 0.545 0.387
Cl 0.107 0.203 0.360
Cl 0.504 0.086 0.810
Cl 0.234 0.920 0.918
Cl 0.114 0.059 0.727
Cl 0.958 0.746 0.027
Cl 0.285 0.733 0.701
Cl 0.928 0.719 0.601
Cl 0.200 0.880 0.492
Cl 0.588 0.894 0.595
Cl 0.697 0.601 0.149
Cl 0.352 0.577 0.483
Cl 0.037 0.394 0.160
Cl 0.421 0.407 0.260
Cl 0.104 0.267 0.938
Cl 0.755 0.225 0.265
Cl 0.628 0.738 0.367
Cl 0.031 0.569 0.816
Cl 0.736 0.412 0.910
Cl 0.643 0.558 0.711
Cl 0.356 0.388 0.810
Cl 0.455 0.251 0.030
Cl 0.784 0.237 0.699
Cl 0.425 0.225 0.598
Cl 0.687 0.359 0.476
Cl 0.076 0.394 0.579
Cl 0.179 0.086 0.139
Cl 0.793 0.079 0.039
Cl 0.852 0.068 0.482
Cl 0.515 0.876 0.136
O 0.888 0.833 0.813
O 0.327 0.544 0.089
O 0.488 0.025 0.422
O 0.887 0.937 0.207
Na has 5 Cl/O at 2.19–2.92 Å; Cr has 6 Cl/O at 1.84–2.47 Å.
By those neighbours, no two Na share an anion; the Cr polyhedra share edges with one another and form sheets. All the bonds between cations and anions together form a three-dimensional network.
Volume 20.64 Å³/atom. Energy +6.8 meV/atom above DFT's lowest, where the learned potential had +5.9 above its own lowest of these.
On the final k-mesh, 3×3×2, the largest force is 0.026 eV/Å.
The gap is 1.07 eV, and direct to within 0.005 eV.
The valence top lies at k = (-0.333, 0.333, 0.500) in the calculated cell's axes in the up spin, and is 58% Cr d, 37% O p and 4% Cl p. Its inverse masses along x, y and z are 0.07, 0.10 and 0.02 per electron mass.
The conduction bottom lies at k = (0.000, 0.000, 0.500) in the calculated cell's axes in the up spin, and is 82% Cr d and 16% Cl p. Its inverse masses along x, y and z are 0.00, 0.01 and 0.02 per electron mass.
The net moment's size is 36.00 μB for the 52 atoms, with O 0.10 and Cr 2.66 to 2.72 in the atoms' spheres.
The relaxation and the bands in r²SCAN+rVV10 took 7334 s on 60 CPU cores (Intel(R) Xeon(R) Processor).

S1, one ordering of polymorph F1, has 26 atoms in the cell that was calculated.
Its relaxation, from the learned potential's structure, with the volume in Å³/atom, the pressure in GPa, the largest force in eV/Å and the energy in meV/atom above the last step's:
20.638 +0.59 0.189 +0.51
21.053 +0.08 0.188 +1.07
20.665 +0.12 0.024 0.00
Relaxed:
P-1; a 5.989, b 6.013, c 15.310, α 101.3, β 91.8, γ 95.7
Na 2i 0.393 0.858 0.835
Cr 2i 0.021 0.458 0.387
Cr 2i 0.960 0.100 0.733
Cr 2i 0.980 0.215 0.936
Cl 2i 0.243 0.115 0.039
Cl 2i 0.206 0.896 0.638
Cl 2i 0.756 0.200 0.608
Cl 2i 0.193 0.440 0.726
Cl 2i 0.739 0.743 0.714
Cl 2i 0.779 0.623 0.491
Cl 2i 0.703 0.279 0.832
Cl 2i 0.208 0.562 0.944
O 2i 0.891 0.933 0.164
Na has 6 Cl/O at 2.21–2.99 Å; Cr has 6 Cl/O at 1.84–2.45 Å.
By those neighbours, no two Na share an anion; the Cr polyhedra share edges with one another and form sheets. All the bonds between cations and anions together form a three-dimensional network.

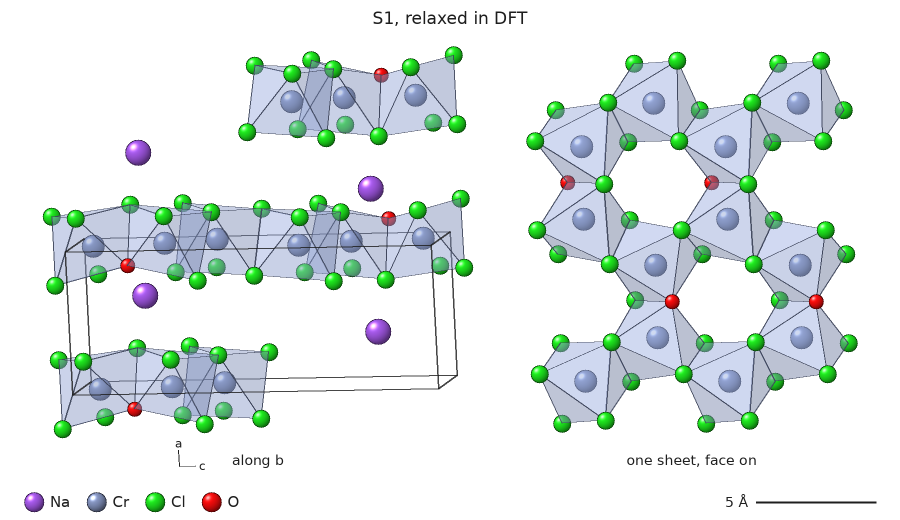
S1, relaxed in DFT, seen along b (left) and as one sheet, face on (right), with its conventional cell outlined. Polyhedra are drawn round Cr, and the bonds of Na are left out.

Volume 20.66 Å³/atom. Energy 0.0 meV/atom above DFT's lowest, where the learned potential had 0.0 above its own lowest of these.
On the final k-mesh, 4×4×2, the largest force is 0.022 eV/Å.
The gap is 1.26 eV, and the smallest direct one 1.31 eV.
The valence top lies at X in the up spin, and is 58% Cr d, 38% O p and 5% Cl p. Its inverse masses along x, y and z are 0.10, 0.20 and 0.04 per electron mass.
The conduction bottom lies at T in the up spin, and is 83% Cr d and 14% Cl p. Its inverse masses along x, y and z are 0.38, 0.30 and 0.14 per electron mass.
The net moment's size is 18.00 μB for the 26 atoms, with O 0.10 and Cr 2.66 to 2.71 in the atoms' spheres.
The relaxation and the bands in r²SCAN+rVV10 took 26.98 CPU core-hours.
The bands nearest the valence top, in eV from it, for the up spin:
Γ: -1.35 -1.21 -1.14 -1.08 -0.83 -0.80 -0.08 0.00 1.32 1.34 1.36 1.46 1.46 1.57 1.59 1.68
X: -1.35 -1.20 -1.12 -1.11 -0.82 -0.80 -0.09 0.00 1.31 1.33 1.39 1.44 1.49 1.50 1.64 1.68
Y: -1.39 -1.32 -1.13 -1.03 -0.76 -0.76 -0.11 -0.06 1.35 1.37 1.49 1.56 1.57 1.64 1.71 1.73
Z: -1.32 -1.28 -1.09 -1.05 -0.74 -0.69 -0.12 -0.11 1.38 1.42 1.51 1.54 1.58 1.61 1.65 1.66
R: -1.31 -1.28 -1.15 -1.09 -0.75 -0.72 -0.10 -0.06 1.27 1.31 1.36 1.44 1.46 1.52 1.57 1.57
T: -1.30 -1.28 -1.13 -1.11 -0.78 -0.69 -0.11 -0.06 1.26 1.33 1.37 1.40 1.49 1.54 1.55 1.57
U: -1.34 -1.24 -1.13 -1.03 -0.74 -0.70 -0.12 -0.11 1.39 1.40 1.50 1.56 1.58 1.61 1.65 1.66
V: -1.39 -1.29 -1.17 -1.00 -0.79 -0.74 -0.11 -0.06 1.34 1.40 1.50 1.53 1.57 1.63 1.72 1.73
0.2 of the way from Γ to X: -1.35 -1.21 -1.14 -1.08 -0.83 -0.80 -0.09 0.00 1.32 1.34 1.37 1.45 1.46 1.56 1.60 1.68
0.4 of the way from Γ to X: -1.35 -1.21 -1.14 -1.08 -0.83 -0.80 -0.09 0.00 1.32 1.33 1.37 1.45 1.47 1.54 1.62 1.68
0.6 of the way from Γ to X: -1.35 -1.20 -1.13 -1.09 -0.82 -0.80 -0.09 0.00 1.31 1.33 1.38 1.44 1.48 1.53 1.63 1.68
0.8 of the way from Γ to X: -1.35 -1.20 -1.13 -1.10 -0.82 -0.80 -0.09 0.00 1.31 1.33 1.38 1.44 1.49 1.51 1.63 1.68
0.2 of the way from Y to Γ: -1.38 -1.30 -1.12 -1.04 -0.77 -0.76 -0.11 -0.05 1.35 1.37 1.48 1.54 1.57 1.62 1.69 1.73
0.4 of the way from Y to Γ: -1.38 -1.27 -1.11 -1.06 -0.79 -0.77 -0.10 -0.04 1.35 1.39 1.44 1.50 1.54 1.60 1.66 1.72
0.6 of the way from Y to Γ: -1.36 -1.24 -1.09 -1.09 -0.81 -0.79 -0.09 -0.02 1.34 1.38 1.40 1.47 1.50 1.59 1.62 1.71
0.8 of the way from Y to Γ: -1.35 -1.22 -1.13 -1.08 -0.83 -0.80 -0.09 -0.01 1.32 1.35 1.38 1.45 1.48 1.57 1.60 1.69
0.2 of the way from Γ to Z: -1.34 -1.22 -1.14 -1.07 -0.82 -0.79 -0.09 -0.01 1.32 1.35 1.38 1.44 1.49 1.57 1.60 1.68
0.4 of the way from Γ to Z: -1.33 -1.27 -1.14 -1.06 -0.80 -0.76 -0.10 -0.03 1.34 1.39 1.41 1.44 1.54 1.58 1.63 1.66
0.6 of the way from Γ to Z: -1.32 -1.28 -1.13 -1.05 -0.78 -0.73 -0.12 -0.07 1.36 1.41 1.45 1.49 1.57 1.59 1.65 1.66
0.8 of the way from Γ to Z: -1.32 -1.28 -1.10 -1.05 -0.75 -0.70 -0.13 -0.10 1.37 1.42 1.49 1.54 1.56 1.61 1.65 1.66
0.2 of the way from R to Γ: -1.31 -1.29 -1.15 -1.07 -0.74 -0.72 -0.10 -0.06 1.28 1.33 1.37 1.42 1.47 1.53 1.56 1.59
0.4 of the way from R to Γ: -1.31 -1.29 -1.14 -1.07 -0.75 -0.74 -0.10 -0.04 1.28 1.34 1.38 1.41 1.46 1.54 1.57 1.62
0.6 of the way from R to Γ: -1.31 -1.26 -1.11 -1.08 -0.78 -0.76 -0.09 -0.02 1.29 1.34 1.38 1.42 1.49 1.53 1.59 1.64
0.8 of the way from R to Γ: -1.33 -1.22 -1.12 -1.08 -0.82 -0.79 -0.09 -0.01 1.31 1.34 1.38 1.43 1.49 1.55 1.59 1.67
0.2 of the way from Γ to T: -1.34 -1.22 -1.12 -1.08 -0.82 -0.79 -0.09 -0.01 1.31 1.34 1.37 1.43 1.50 1.55 1.59 1.67
0.4 of the way from Γ to T: -1.31 -1.26 -1.10 -1.09 -0.79 -0.76 -0.09 -0.02 1.29 1.34 1.38 1.43 1.48 1.54 1.59 1.64
0.6 of the way from Γ to T: -1.31 -1.28 -1.12 -1.08 -0.77 -0.72 -0.10 -0.04 1.28 1.34 1.37 1.41 1.46 1.55 1.58 1.60
0.8 of the way from Γ to T: -1.31 -1.28 -1.13 -1.09 -0.78 -0.70 -0.10 -0.05 1.27 1.32 1.36 1.43 1.46 1.54 1.56 1.59
0.2 of the way from U to Γ: -1.33 -1.25 -1.14 -1.04 -0.74 -0.71 -0.12 -0.10 1.38 1.40 1.49 1.54 1.59 1.60 1.64 1.66
0.4 of the way from U to Γ: -1.33 -1.28 -1.15 -1.05 -0.77 -0.73 -0.12 -0.07 1.36 1.40 1.46 1.50 1.56 1.59 1.64 1.66
0.6 of the way from U to Γ: -1.33 -1.27 -1.15 -1.06 -0.80 -0.77 -0.10 -0.04 1.34 1.38 1.42 1.45 1.52 1.58 1.64 1.66
0.8 of the way from U to Γ: -1.34 -1.22 -1.14 -1.07 -0.82 -0.79 -0.09 -0.01 1.32 1.35 1.38 1.44 1.48 1.57 1.61 1.67
0.2 of the way from Γ to V: -1.35 -1.22 -1.13 -1.08 -0.83 -0.79 -0.09 -0.01 1.32 1.35 1.38 1.45 1.47 1.57 1.61 1.69
0.4 of the way from Γ to V: -1.36 -1.24 -1.11 -1.08 -0.82 -0.77 -0.09 -0.02 1.34 1.39 1.40 1.48 1.49 1.57 1.65 1.70
0.6 of the way from Γ to V: -1.37 -1.26 -1.14 -1.04 -0.81 -0.75 -0.10 -0.04 1.34 1.40 1.44 1.51 1.53 1.58 1.69 1.71
0.8 of the way from Γ to V: -1.38 -1.28 -1.16 -1.01 -0.80 -0.74 -0.11 -0.05 1.34 1.40 1.48 1.53 1.55 1.61 1.72 1.72
The bands nearest the valence top, in eV from it, for the down spin:
Γ: -2.28 -2.12 -2.07 -2.06 -2.02 -2.00 -1.80 -1.76 2.03 2.13 2.31 2.34 2.43 2.44 2.47 2.54
X: -2.34 -2.32 -2.12 -2.09 -2.00 -2.00 -1.79 -1.79 2.01 2.13 2.32 2.35 2.41 2.47 2.50 2.51
Y: -2.34 -2.26 -2.25 -2.18 -2.03 -2.02 -1.81 -1.75 2.04 2.17 2.31 2.34 2.38 2.43 2.44 2.53
Z: -2.34 -2.30 -2.25 -2.22 -2.16 -2.00 -1.82 -1.77 2.07 2.07 2.12 2.23 2.27 2.42 2.47 2.51
R: -2.37 -2.37 -2.33 -2.25 -2.19 -2.06 -1.86 -1.78 2.08 2.08 2.19 2.21 2.31 2.37 2.44 2.50
T: -2.46 -2.34 -2.26 -2.24 -2.18 -2.13 -1.82 -1.80 2.08 2.08 2.21 2.22 2.30 2.34 2.45 2.48
U: -2.38 -2.35 -2.29 -2.21 -2.15 -1.95 -1.81 -1.79 2.05 2.08 2.12 2.21 2.35 2.42 2.43 2.50
V: -2.36 -2.32 -2.21 -2.19 -2.17 -2.03 -1.81 -1.76 2.02 2.17 2.31 2.34 2.37 2.42 2.48 2.52
0.2 of the way from Γ to X: -2.29 -2.13 -2.07 -2.06 -2.03 -2.00 -1.80 -1.76 2.03 2.13 2.31 2.34 2.42 2.44 2.47 2.54
0.4 of the way from Γ to X: -2.30 -2.14 -2.08 -2.06 -2.04 -2.00 -1.80 -1.76 2.02 2.13 2.32 2.35 2.42 2.46 2.47 2.53
0.6 of the way from Γ to X: -2.32 -2.17 -2.11 -2.07 -2.02 -2.00 -1.80 -1.77 2.02 2.13 2.32 2.35 2.41 2.46 2.48 2.53
0.8 of the way from Γ to X: -2.34 -2.25 -2.12 -2.08 -2.01 -2.00 -1.80 -1.78 2.01 2.13 2.32 2.35 2.41 2.47 2.49 2.52
0.2 of the way from Y to Γ: -2.33 -2.28 -2.22 -2.16 -2.03 -2.03 -1.81 -1.75 2.04 2.17 2.31 2.34 2.39 2.43 2.44 2.53
0.4 of the way from Y to Γ: -2.33 -2.28 -2.17 -2.13 -2.06 -2.03 -1.81 -1.76 2.04 2.16 2.32 2.33 2.41 2.44 2.44 2.53
0.6 of the way from Y to Γ: -2.29 -2.25 -2.13 -2.10 -2.08 -2.02 -1.81 -1.77 2.04 2.15 2.33 2.33 2.42 2.44 2.45 2.53
0.8 of the way from Y to Γ: -2.28 -2.15 -2.09 -2.07 -2.04 -2.02 -1.81 -1.76 2.04 2.13 2.32 2.34 2.42 2.44 2.47 2.53
0.2 of the way from Γ to Z: -2.30 -2.17 -2.12 -2.07 -2.03 -2.01 -1.81 -1.76 2.04 2.12 2.32 2.33 2.43 2.45 2.46 2.53
0.4 of the way from Γ to Z: -2.37 -2.28 -2.18 -2.08 -2.07 -2.02 -1.82 -1.78 2.06 2.11 2.29 2.31 2.39 2.42 2.46 2.53
0.6 of the way from Γ to Z: -2.31 -2.29 -2.25 -2.12 -2.10 -2.02 -1.82 -1.79 2.06 2.10 2.22 2.28 2.34 2.41 2.45 2.54
0.8 of the way from Γ to Z: -2.31 -2.30 -2.25 -2.18 -2.14 -2.01 -1.82 -1.78 2.07 2.08 2.14 2.25 2.29 2.43 2.44 2.53
0.2 of the way from R to Γ: -2.38 -2.36 -2.33 -2.24 -2.17 -2.06 -1.86 -1.79 2.07 2.10 2.20 2.22 2.32 2.37 2.44 2.51
0.4 of the way from R to Γ: -2.40 -2.36 -2.28 -2.25 -2.15 -2.07 -1.86 -1.80 2.06 2.10 2.25 2.26 2.35 2.39 2.43 2.52
0.6 of the way from R to Γ: -2.38 -2.33 -2.27 -2.18 -2.10 -2.05 -1.84 -1.79 2.05 2.11 2.29 2.31 2.38 2.40 2.44 2.53
0.8 of the way from R to Γ: -2.31 -2.18 -2.17 -2.09 -2.05 -2.02 -1.81 -1.77 2.04 2.12 2.32 2.33 2.41 2.44 2.45 2.53
0.2 of the way from Γ to T: -2.29 -2.19 -2.17 -2.09 -2.04 -2.02 -1.81 -1.77 2.04 2.12 2.32 2.33 2.42 2.44 2.45 2.52
0.4 of the way from Γ to T: -2.37 -2.35 -2.28 -2.14 -2.11 -2.08 -1.83 -1.79 2.05 2.11 2.29 2.31 2.39 2.40 2.43 2.51
0.6 of the way from Γ to T: -2.40 -2.33 -2.29 -2.20 -2.17 -2.11 -1.84 -1.80 2.06 2.10 2.25 2.27 2.35 2.39 2.41 2.52
0.8 of the way from Γ to T: -2.46 -2.33 -2.27 -2.23 -2.19 -2.12 -1.83 -1.80 2.07 2.10 2.21 2.24 2.32 2.35 2.43 2.50
0.2 of the way from U to Γ: -2.37 -2.32 -2.28 -2.20 -2.12 -1.96 -1.81 -1.80 2.06 2.08 2.15 2.22 2.36 2.41 2.44 2.51
0.4 of the way from U to Γ: -2.35 -2.29 -2.22 -2.18 -2.08 -1.99 -1.81 -1.80 2.07 2.09 2.23 2.27 2.38 2.39 2.46 2.53
0.6 of the way from U to Γ: -2.38 -2.27 -2.16 -2.13 -2.05 -2.01 -1.82 -1.78 2.06 2.11 2.29 2.31 2.40 2.41 2.46 2.54
0.8 of the way from U to Γ: -2.31 -2.17 -2.12 -2.07 -2.03 -2.00 -1.81 -1.77 2.04 2.12 2.32 2.33 2.42 2.45 2.46 2.54
0.2 of the way from Γ to V: -2.29 -2.15 -2.09 -2.07 -2.04 -2.03 -1.81 -1.76 2.03 2.13 2.32 2.34 2.42 2.45 2.46 2.54
0.4 of the way from Γ to V: -2.33 -2.23 -2.12 -2.11 -2.08 -2.06 -1.82 -1.76 2.03 2.15 2.33 2.33 2.41 2.44 2.47 2.54
0.6 of the way from Γ to V: -2.37 -2.28 -2.17 -2.14 -2.11 -2.05 -1.82 -1.76 2.03 2.16 2.32 2.33 2.40 2.43 2.48 2.53
0.8 of the way from Γ to V: -2.35 -2.26 -2.23 -2.17 -2.15 -2.04 -1.81 -1.76 2.02 2.17 2.31 2.34 2.38 2.42 2.48 2.52
The density of states per eV and atom, smeared by 0.1 eV, against the energy in eV from the valence top. An orbital's share counts only what lies in the atoms' spheres. Energies with no states are left out. Columns: total, O p, Cl p, Cr d, up, down.
-6.2: 0.07 0.00 0.02 0.00 0.07 0.00
-6.0: 0.28 0.01 0.07 0.01 0.26 0.02
-5.8: 0.55 0.01 0.15 0.03 0.35 0.20
-5.6: 0.67 0.02 0.19 0.04 0.36 0.31
-5.4: 0.86 0.03 0.23 0.07 0.54 0.32
-5.2: 1.21 0.04 0.34 0.09 0.71 0.49
-5.0: 1.34 0.05 0.39 0.11 0.64 0.70
-4.8: 1.22 0.06 0.34 0.13 0.63 0.58
-4.6: 1.15 0.07 0.32 0.14 0.61 0.54
-4.4: 1.23 0.09 0.34 0.16 0.61 0.62
-4.2: 0.97 0.08 0.27 0.13 0.36 0.61
-4.0: 0.89 0.06 0.26 0.12 0.38 0.50
-3.8: 0.91 0.04 0.28 0.11 0.52 0.38
-3.6: 0.94 0.05 0.30 0.10 0.48 0.46
-3.4: 1.04 0.04 0.35 0.10 0.52 0.52
-3.2: 1.15 0.05 0.40 0.09 0.61 0.54
-3.0: 1.27 0.05 0.45 0.10 0.67 0.60
-2.8: 1.24 0.06 0.44 0.10 0.61 0.63
-2.6: 1.16 0.08 0.41 0.10 0.59 0.57
-2.4: 1.12 0.08 0.40 0.09 0.55 0.58
-2.2: 0.81 0.06 0.31 0.05 0.29 0.53
-2.0: 0.52 0.04 0.15 0.13 0.21 0.31
-1.8: 0.79 0.13 0.11 0.32 0.48 0.31
-1.6: 0.68 0.02 0.10 0.39 0.64 0.04
-1.4: 0.75 0.01 0.11 0.47 0.75 0.00
-1.2: 0.43 0.01 0.06 0.28 0.43 0.00
-1.0: 0.21 0.01 0.02 0.15 0.21 0.00
-0.8: 0.27 0.04 0.02 0.16 0.27 0.00
-0.6: 0.10 0.01 0.01 0.06 0.10 0.00
-0.2: 0.15 0.05 0.00 0.08 0.15 0.00
0.0: 0.22 0.07 0.01 0.11 0.22 0.00
0.2: 0.01 0.00 0.00 0.00 0.01 0.00
1.2: 0.12 0.00 0.01 0.08 0.12 0.00
1.4: 0.63 0.00 0.08 0.42 0.63 0.00
1.6: 0.66 0.00 0.09 0.43 0.66 0.00
1.8: 0.14 0.00 0.02 0.09 0.13 0.01
2.0: 0.23 0.00 0.01 0.16 0.00 0.23
2.2: 0.58 0.01 0.02 0.41 0.13 0.46
2.4: 0.95 0.02 0.05 0.67 0.25 0.70
2.6: 1.05 0.03 0.05 0.75 0.20 0.85
2.8: 1.19 0.03 0.07 0.85 0.18 1.02
3.0: 1.04 0.01 0.07 0.77 0.01 1.03
3.2: 0.32 0.00 0.02 0.24 0.00 0.32
3.4: 0.08 0.01 0.00 0.05 0.00 0.08
3.6: 0.27 0.03 0.01 0.19 0.00 0.27
3.8: 0.34 0.02 0.01 0.24 0.00 0.34
4.0: 0.23 0.02 0.01 0.15 0.00 0.23
4.2: 0.23 0.02 0.01 0.15 0.00 0.23
4.4: 0.01 0.00 0.00 0.01 0.00 0.01
5.4: 0.01 0.00 0.00 0.00 0.00 0.00
5.6: 0.01 0.00 0.00 0.00 0.01 0.01
5.8: 0.02 0.00 0.00 0.00 0.02 0.01
6.0: 0.04 0.00 0.00 0.00 0.03 0.01
6.2: 0.08 0.00 0.00 0.00 0.04 0.03
6.4: 0.15 0.00 0.01 0.00 0.12 0.03
6.6: 0.23 0.00 0.01 0.00 0.13 0.10
6.8: 0.26 0.00 0.01 0.01 0.13 0.13
7.0: 0.32 0.00 0.01 0.01 0.23 0.09
7.2: 0.47 0.00 0.02 0.01 0.33 0.14
7.4: 0.55 0.00 0.02 0.01 0.31 0.24
7.6: 0.64 0.00 0.03 0.01 0.32 0.32
7.8: 0.71 0.01 0.03 0.02 0.38 0.33
8.0: 0.73 0.01 0.03 0.02 0.42 0.30
8.2: 0.73 0.01 0.04 0.02 0.35 0.38
8.4: 0.70 0.01 0.03 0.02 0.35 0.36
8.6: 0.66 0.00 0.03 0.02 0.31 0.35
8.8: 0.70 0.00 0.03 0.02 0.32 0.38
9.0: 0.73 0.00 0.04 0.02 0.38 0.35
9.2: 0.75 0.01 0.04 0.02 0.42 0.34
9.4: 0.80 0.01 0.04 0.03 0.44 0.36
9.6: 0.85 0.01 0.05 0.03 0.46 0.39
9.8: 0.86 0.01 0.05 0.03 0.43 0.43
10.0: 0.84 0.01 0.05 0.03 0.38 0.46
10.2: 0.77 0.01 0.05 0.03 0.37 0.41
10.4: 0.82 0.01 0.05 0.03 0.41 0.41
10.6: 0.85 0.01 0.05 0.03 0.44 0.41
10.8: 0.88 0.01 0.06 0.03 0.45 0.43
11.0: 0.82 0.01 0.06 0.03 0.38 0.43

S20, an ordered state of polymorph F3, has 26 atoms in the cell that was calculated.
Its relaxation, from the learned potential's structure, with the volume in Å³/atom, the pressure in GPa, the largest force in eV/Å and the energy in meV/atom above the last step's:
20.777 +0.59 0.177 +0.46
21.195 +0.09 0.172 +0.99
20.801 +0.15 0.028 0.00
Relaxed:
P1; a 5.999, b 6.956, c 13.265, α 86.6, β 81.9, γ 80.9
Na 0.120 0.299 0.901
Na 0.462 0.619 0.230
Cr 0.453 0.070 0.089
Cr 0.121 0.763 0.762
Cr 0.556 0.874 0.887
Cr 0.236 0.521 0.536
Cr 0.889 0.189 0.219
Cr 0.791 0.390 0.419
Cl 0.095 0.579 0.379
Cl 0.021 0.097 0.374
Cl 0.815 0.590 0.812
Cl 0.255 0.685 0.921
Cl 0.413 0.955 0.729
Cl 0.870 0.039 0.823
Cl 0.691 0.777 0.042
Cl 0.351 0.479 0.700
Cl 0.026 0.818 0.597
Cl 0.544 0.682 0.469
Cl 0.932 0.352 0.585
Cl 0.144 0.903 0.146
Cl 0.747 0.268 0.059
Cl 0.477 0.235 0.486
Cl 0.202 0.354 0.144
Cl 0.583 0.011 0.256
O 0.399 0.088 0.954
O 0.735 0.406 0.285
Na has 5 or 6 Cl/O at 2.20–2.98 Å; Cr has 6 Cl/O at 1.84–2.48 Å.
By those neighbours, no two Na share an anion; the Cr polyhedra share edges with one another and form sheets. All the bonds between cations and anions together form a three-dimensional network.

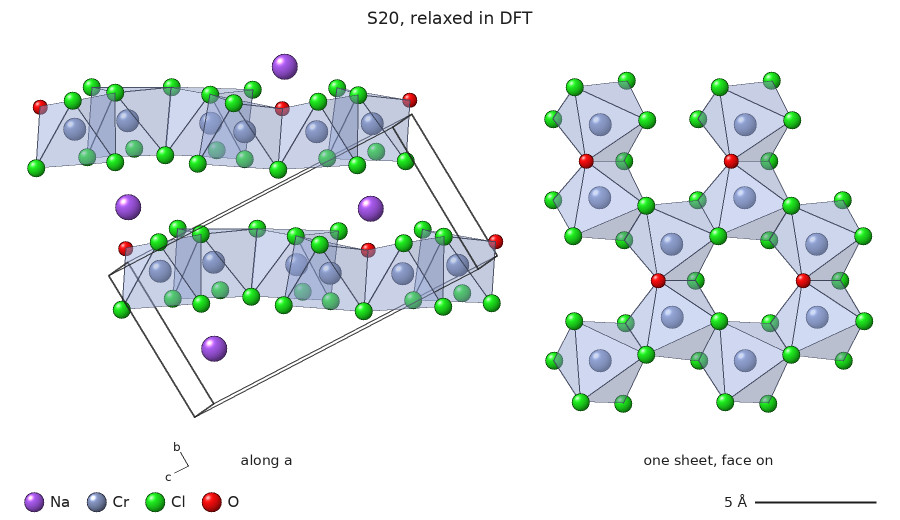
S20, relaxed in DFT, seen along a (left) and as one sheet, face on (right), with its conventional cell outlined. Polyhedra are drawn round Cr, and the bonds of Na are left out.

Volume 20.80 Å³/atom. Energy +5.3 meV/atom above DFT's lowest, where the learned potential had +4.4 above its own lowest of these.
On the final k-mesh, 4×4×2, the largest force is 0.027 eV/Å.
The gap is 1.10 eV, and the smallest direct one 1.14 eV.
The valence top lies at Y in the up spin, and is 60% Cr d, 36% O p and 4% Cl p. Its inverse masses along x, y and z are 0.08, 0.07 and 0.00 per electron mass.
The conduction bottom lies at R in the up spin, and is 82% Cr d and 15% Cl p. Its inverse masses along x, y and z are 0.14, 0.59 and 0.01 per electron mass.
The net moment's size is 18.00 μB for the 26 atoms, with O 0.10 and Cr 2.66 to 2.72 in the atoms' spheres.
The relaxation and the bands in r²SCAN+rVV10 took 25.47 CPU core-hours.
The bands nearest the valence top, in eV from it, for the up spin:
Γ: -0.91 -0.76 -0.25 -0.02 1.20 1.30 1.33 1.40
X: -0.91 -0.75 -0.25 -0.03 1.19 1.30 1.34 1.39
Y: -0.87 -0.72 -0.23 0.00 1.14 1.28 1.30 1.38
Z: -0.82 -0.67 -0.28 -0.07 1.22 1.31 1.33 1.39
R: -0.85 -0.70 -0.25 -0.04 1.10 1.27 1.33 1.34
T: -0.85 -0.69 -0.26 -0.05 1.10 1.26 1.31 1.35
U: -0.83 -0.68 -0.27 -0.07 1.20 1.31 1.34 1.37
V: -0.88 -0.74 -0.23 0.00 1.14 1.28 1.28 1.39
0.5 of the way from Γ to X: -0.91 -0.75 -0.25 -0.03 1.19 1.30 1.33 1.40
0.5 of the way from Y to Γ: -0.90 -0.73 -0.24 -0.01 1.22 1.24 1.32 1.38
0.5 of the way from Γ to Z: -0.87 -0.71 -0.26 -0.04 1.20 1.31 1.32 1.42
0.5 of the way from R to Γ: -0.87 -0.71 -0.25 -0.03 1.20 1.24 1.33 1.39
0.5 of the way from Γ to T: -0.88 -0.72 -0.25 -0.03 1.20 1.24 1.33 1.38
0.5 of the way from U to Γ: -0.87 -0.72 -0.26 -0.04 1.19 1.31 1.32 1.41
0.5 of the way from Γ to V: -0.89 -0.73 -0.24 -0.01 1.21 1.25 1.33 1.38
The bands nearest the valence top, in eV from it, for the down spin:
Γ: -2.02 -1.99 -1.88 -1.74 1.92 1.96 2.14 2.27
X: -2.11 -2.00 -1.91 -1.73 1.90 1.96 2.14 2.26
Y: -2.11 -2.07 -1.95 -1.77 1.94 1.99 2.16 2.29
Z: -2.15 -1.96 -1.91 -1.73 1.89 1.93 2.01 2.17
R: -2.24 -2.21 -1.93 -1.79 1.89 2.01 2.03 2.20
T: -2.21 -2.18 -1.94 -1.79 1.90 2.01 2.03 2.21
U: -2.19 -1.97 -1.90 -1.74 1.89 1.92 2.02 2.18
V: -2.08 -2.02 -1.92 -1.76 1.95 2.00 2.15 2.29
0.5 of the way from Γ to X: -2.06 -2.00 -1.90 -1.73 1.91 1.96 2.14 2.27
0.5 of the way from Y to Γ: -2.07 -2.04 -1.92 -1.75 1.92 1.99 2.15 2.28
0.5 of the way from Γ to Z: -2.07 -1.99 -1.92 -1.73 1.92 1.97 2.06 2.24
0.5 of the way from R to Γ: -2.18 -2.08 -1.91 -1.75 1.93 1.97 2.08 2.26
0.5 of the way from Γ to T: -2.14 -2.07 -1.93 -1.76 1.93 1.97 2.08 2.26
0.5 of the way from U to Γ: -2.09 -1.99 -1.91 -1.74 1.92 1.97 2.06 2.24
0.5 of the way from Γ to V: -2.12 -2.05 -1.93 -1.75 1.91 1.99 2.15 2.28
The density of states per eV and atom, smeared by 0.1 eV, against the energy in eV from the valence top. An orbital's share counts only what lies in the atoms' spheres. Energies with no states are left out. Columns: total, O p, Cl p, Cr d, up, down.
-6.4: 0.02 0.00 0.00 0.00 0.02 0.00
-6.2: 0.16 0.00 0.04 0.01 0.16 0.00
-6.0: 0.37 0.01 0.10 0.02 0.27 0.10
-5.8: 0.51 0.01 0.14 0.03 0.30 0.21
-5.6: 0.70 0.02 0.19 0.05 0.41 0.29
-5.4: 0.98 0.03 0.27 0.07 0.61 0.37
-5.2: 1.27 0.04 0.36 0.10 0.71 0.56
-5.0: 1.29 0.05 0.37 0.11 0.61 0.68
-4.8: 1.22 0.07 0.34 0.13 0.61 0.61
-4.6: 1.12 0.08 0.31 0.15 0.61 0.51
-4.4: 1.13 0.09 0.31 0.15 0.56 0.56
-4.2: 0.98 0.08 0.28 0.13 0.38 0.60
-4.0: 0.97 0.07 0.28 0.13 0.44 0.53
-3.8: 0.91 0.05 0.28 0.11 0.49 0.43
-3.6: 1.00 0.05 0.32 0.11 0.52 0.48
-3.4: 1.05 0.05 0.35 0.10 0.54 0.51
-3.2: 1.12 0.05 0.39 0.09 0.58 0.54
-3.0: 1.24 0.06 0.44 0.10 0.66 0.58
-2.8: 1.25 0.07 0.44 0.10 0.63 0.62
-2.6: 1.22 0.08 0.44 0.09 0.59 0.63
-2.4: 1.08 0.07 0.39 0.09 0.50 0.57
-2.2: 0.66 0.04 0.23 0.08 0.25 0.41
-2.0: 0.64 0.06 0.15 0.21 0.33 0.31
-1.8: 0.78 0.09 0.12 0.35 0.55 0.22
-1.6: 0.60 0.02 0.08 0.34 0.55 0.05
-1.4: 0.50 0.01 0.07 0.31 0.50 0.00
-1.2: 0.45 0.01 0.06 0.29 0.45 0.00
-1.0: 0.30 0.01 0.03 0.20 0.30 0.00
-0.8: 0.24 0.03 0.02 0.14 0.24 0.00
-0.6: 0.09 0.01 0.01 0.05 0.09 0.00
-0.4: 0.05 0.02 0.00 0.03 0.05 0.00
-0.2: 0.17 0.05 0.00 0.09 0.17 0.00
0.0: 0.15 0.05 0.00 0.08 0.15 0.00
0.2: 0.01 0.00 0.00 0.01 0.01 0.00
1.0: 0.04 0.00 0.00 0.03 0.04 0.00
1.2: 0.36 0.00 0.05 0.24 0.36 0.00
1.4: 0.47 0.00 0.06 0.31 0.47 0.00
1.6: 0.46 0.00 0.06 0.30 0.45 0.00
1.8: 0.30 0.00 0.03 0.20 0.20 0.11
2.0: 0.44 0.00 0.02 0.31 0.06 0.38
2.2: 0.58 0.01 0.03 0.42 0.15 0.43
2.4: 0.95 0.02 0.05 0.68 0.23 0.72
2.6: 1.06 0.03 0.06 0.74 0.24 0.82
2.8: 1.04 0.02 0.06 0.76 0.10 0.95
3.0: 0.80 0.00 0.05 0.60 0.00 0.80
3.2: 0.39 0.00 0.02 0.29 0.00 0.39
3.4: 0.20 0.02 0.01 0.14 0.00 0.20
3.6: 0.29 0.02 0.01 0.20 0.00 0.29
3.8: 0.24 0.02 0.01 0.16 0.00 0.24
4.0: 0.29 0.02 0.01 0.19 0.00 0.29
4.2: 0.16 0.01 0.01 0.11 0.00 0.16
4.4: 0.01 0.00 0.00 0.01 0.00 0.01
5.4: 0.01 0.00 0.00 0.00 0.01 0.00
5.6: 0.03 0.00 0.00 0.00 0.02 0.01
5.8: 0.06 0.00 0.00 0.00 0.04 0.02
6.0: 0.09 0.00 0.00 0.00 0.06 0.04

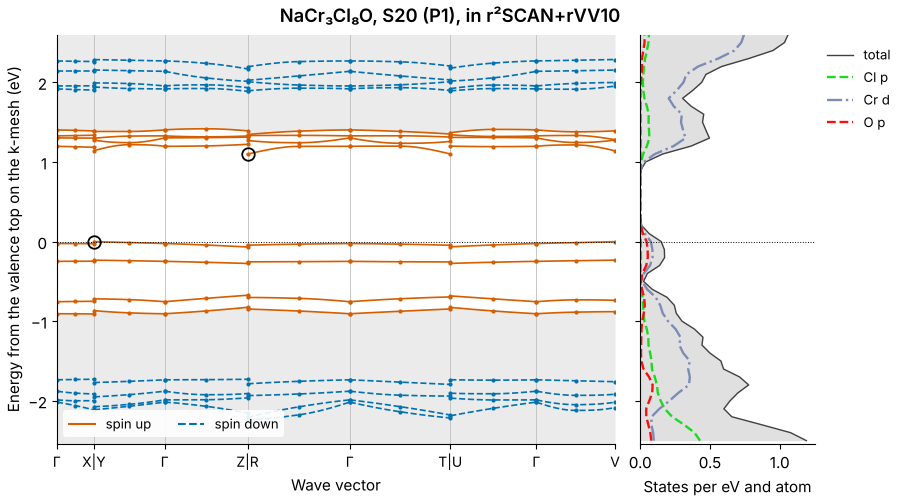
Bands and density of states of S20, in its cell of 26 atoms. The gap is 1.10 eV and indirect. The valence top lies at Y with most weight on Cr d, and the conduction bottom at R with most on Cr d. Dots are calculated levels and lines join them in order of energy; only 8 bands round the valence top were kept for each spin, and any others lie in the grey areas. Rings mark the band edges.

S22, an ordered state, has 26 atoms in the cell that was calculated.
Relaxed:
P1; a 5.857, b 5.934, c 15.648, α 93.2, β 98.7, γ 93.7
Na 0.067 0.734 0.614
Na 0.755 0.730 0.949
Cr 0.971 0.138 0.240
Cr 0.643 0.150 0.564
Cr 0.049 0.152 0.464
Cr 0.727 0.143 0.795
Cr 0.422 0.130 0.125
Cr 0.324 0.136 0.896
Cl 0.535 0.356 0.017
Cl 0.365 0.918 0.464
Cl 0.759 0.410 0.468
Cl 0.306 0.371 0.573
Cl 0.184 0.370 0.350
Cl 0.843 0.922 0.344
Cl 0.858 0.369 0.685
Cl 0.536 0.913 0.674
Cl 0.046 0.907 0.795
Cl 0.437 0.400 0.802
Cl 0.654 0.363 0.233
Cl 0.277 0.909 0.226
Cl 0.984 0.355 0.907
Cl 0.229 0.891 0.005
Cl 0.735 0.900 0.127
Cl 0.113 0.352 0.134
O 0.576 0.987 0.872
O 0.895 0.000 0.541
Na has 5 Cl/O at 2.20–2.99 Å; Cr has 6 Cl/O at 1.84–2.46 Å.
By those neighbours, no two Na share an anion; the Cr polyhedra share edges with one another and form sheets. All the bonds between cations and anions together form a three-dimensional network.
Volume 20.59 Å³/atom. Energy +6.0 meV/atom above DFT's lowest, where the learned potential had +4.8 above its own lowest of these.
On the final k-mesh, 4×4×2, the largest force is 0.014 eV/Å.
The gap is 0.86 eV, and the smallest direct one 0.88 eV.
The valence top lies at Z in the up spin, and is 59% Cr d, 36% O p and 4% Cl p. Its inverse masses along x, y and z are 0.25, 0.04 and 0.02 per electron mass.
The conduction bottom lies at V_2 in the up spin, and is 82% Cr d and 15% Cl p. Its inverse masses along x, y and z are 0.10, 0.15 and 0.09 per electron mass.
The net moment's size is 18.00 μB for the 26 atoms, with O 0.10 and Cr 2.66 to 2.71 in the atoms' spheres.
The relaxation and the bands in r²SCAN+rVV10 took 1607 s on 60 CPU cores (Intel(R) Xeon(R) Processor).

S29, an ordered state, has 26 atoms in the cell that was calculated.
Relaxed:
P1; a 5.851, b 6.483, c 14.365, α 91.7, β 98.1, γ 93.5
Na 0.924 0.266 0.872
Na 0.607 0.598 0.199
Cr 0.551 0.090 0.105
Cr 0.872 0.762 0.773
Cr 0.466 0.857 0.874
Cr 0.793 0.531 0.547
Cr 0.149 0.187 0.207
Cr 0.243 0.414 0.433
Cl 0.573 0.613 0.403
Cl 0.339 0.115 0.357
Cl 0.560 0.543 0.807
Cl 0.110 0.674 0.912
Cl 0.207 0.958 0.742
Cl 0.668 0.786 0.024
Cl 0.375 0.165 0.952
Cl 0.996 0.456 0.692
Cl 0.684 0.827 0.620
Cl 0.115 0.711 0.502
Cl 0.463 0.332 0.574
Cl 0.239 0.874 0.140
Cl 0.887 0.289 0.074
Cl 0.921 0.236 0.476
Cl 0.060 0.498 0.283
Cl 0.789 0.007 0.245
O 0.728 0.967 0.830
O 0.410 0.297 0.163
Na has 6 Cl/O at 2.21–2.98 Å; Cr has 6 Cl/O at 1.85–2.48 Å.
By those neighbours, no two Na share an anion; the Cr polyhedra share edges with one another and form sheets. All the bonds between cations and anions together form a three-dimensional network.
Volume 20.70 Å³/atom. Energy +7.0 meV/atom above DFT's lowest, where the learned potential had +6.0 above its own lowest of these.
On the final k-mesh, 4×4×2, the largest force is 0.028 eV/Å.
The gap is 1.16 eV, and the smallest direct one 1.17 eV.
The valence top lies at Z in the up spin, and is 59% Cr d, 36% O p and 4% Cl p. Its inverse masses along x, y and z are 0.27, 0.03 and 0.01 per electron mass.
The conduction bottom lies at 0.5 of the way from Γ to Z in the up spin, and is 82% Cr d and 16% Cl p. Its inverse masses along x, y and z are 0.09, 0.12 and 0.06 per electron mass.
The net moment's size is 18.00 μB for the 26 atoms, with O 0.10 and Cr 2.67 to 2.71 in the atoms' spheres.
The relaxation and the bands in r²SCAN+rVV10 took 31.27 CPU core-hours.

S34, an ordered state, has 26 atoms in the cell that was calculated.
Relaxed:
P1; a 6.064, b 6.112, c 15.136, α 81.0, β 89.0, γ 78.7
Na 0.128 0.340 0.677
Na 0.942 0.848 0.008
Cr 0.531 0.227 0.108
Cr 0.037 0.161 0.227
Cr 0.543 0.965 0.575
Cr 0.036 0.030 0.456
Cr 0.541 0.871 0.779
Cr 0.533 0.320 0.904
Cl 0.298 0.064 0.880
Cl 0.761 0.814 0.453
Cl 0.308 0.247 0.475
Cl 0.268 0.746 0.557
Cl 0.818 0.198 0.567
Cl 0.225 0.876 0.337
Cl 0.849 0.315 0.346
Cl 0.774 0.688 0.676
Cl 0.314 0.595 0.785
Cl 0.776 0.127 0.803
Cl 0.312 0.377 0.230
Cl 0.765 0.944 0.208
Cl 0.760 0.596 0.897
Cl 0.301 0.504 0.007
Cl 0.806 0.445 0.126
Cl 0.255 0.993 0.115
O 0.663 0.136 0.005
O 0.410 0.055 0.678
Na has 4 Cl/O at 2.19–2.87 Å; Cr has 6 Cl/O at 1.84–2.47 Å.
By those neighbours, no two Na share an anion; the Cr polyhedra share edges with one another and form a three-dimensional network. All the bonds between cations and anions together form a three-dimensional network.
Volume 20.90 Å³/atom. Energy +8.1 meV/atom above DFT's lowest, where the learned potential had +6.8 above its own lowest of these.
On the final k-mesh, 4×4×2, the largest force is 0.025 eV/Å.
The gap is 1.37 eV, and the smallest direct one 1.40 eV.
The valence top lies at X in the up spin, and is 58% Cr d, 37% O p and 4% Cl p. Its inverse masses along x, y and z are 0.09, 0.07 and 0.04 per electron mass.
The conduction bottom lies at k = (-0.250, 0.250, 0.500) in the calculated cell's axes in the up spin, and is 82% Cr d and 16% Cl p. Its inverse masses along x, y and z are 0.24, 0.27 and 0.08 per electron mass.
The net moment's size is 18.00 μB for the 26 atoms, with O 0.10 and Cr 2.67 to 2.72 in the atoms' spheres.
The relaxation and the bands in r²SCAN+rVV10 took 2295 s on 60 CPU cores (Intel(R) Xeon(R) Processor).

S39, an ordered state, has 26 atoms in the cell that was calculated.
Relaxed:
P1; a 5.853, b 6.712, c 14.825, α 84.2, β 89.4, γ 68.1
Na 0.875 0.484 0.414
Na 0.198 0.823 0.083
Cr 0.706 0.631 0.876
Cr 0.157 0.743 0.760
Cr 0.486 0.072 0.435
Cr 0.080 0.969 0.536
Cr 0.400 0.302 0.205
Cr 0.802 0.409 0.103
Cl 0.789 0.734 0.017
Cl 0.244 0.219 0.072
Cl 0.660 0.179 0.558
Cl 0.495 0.747 0.513
Cl 0.927 0.878 0.405
Cl 0.182 0.049 0.679
Cl 0.049 0.651 0.626
Cl 0.480 0.395 0.348
Cl 0.377 0.986 0.294
Cl 0.976 0.517 0.226
Cl 0.814 0.085 0.181
Cl 0.575 0.532 0.746
Cl 0.748 0.934 0.796
Cl 0.698 0.321 0.963
Cl 0.114 0.442 0.844
Cl 0.287 0.842 0.895
O 0.165 0.183 0.473
O 0.482 0.519 0.142
Na has 5 Cl/O at 2.20–2.88 Å; Cr has 6 Cl/O at 1.84–2.48 Å.
By those neighbours, no two Na share an anion; the Cr polyhedra share edges with one another and form sheets. All the bonds between cations and anions together form a three-dimensional network.
Volume 20.66 Å³/atom. Energy +8.3 meV/atom above DFT's lowest, where the learned potential had +7.2 above its own lowest of these.
On the final k-mesh, 4×4×2, the largest force is 0.015 eV/Å.
The gap is 1.04 eV, and direct to within 0.005 eV.
The valence top lies at R_2 in the up spin, and is 59% Cr d, 37% O p and 4% Cl p. Its inverse masses along x, y and z are 0.20, 0.04 and 0.01 per electron mass.
The conduction bottom lies at Z in the up spin, and is 83% Cr d and 15% Cl p. Its inverse masses along x, y and z are 0.05, 0.17 and 0.02 per electron mass.
The net moment's size is 18.00 μB for the 26 atoms, with O 0.10 and Cr 2.66 to 2.71 in the atoms' spheres.
The relaxation and the bands in r²SCAN+rVV10 took 1290 s on 60 CPU cores (AMD EPYC).

S431, an ordered state, has 26 atoms in the cell that was calculated.
Relaxed:
P1; a 6.733, b 8.892, c 11.004, α 84.8, β 81.2, γ 67.8
Na 0.961 0.301 0.272
Na 0.705 0.811 0.274
Cr 0.410 0.231 0.618
Cr 0.055 0.514 0.487
Cr 0.900 0.057 0.007
Cr 0.910 0.231 0.618
Cr 0.547 0.514 0.487
Cr 0.400 0.057 0.007
Cl 0.051 0.404 0.703
Cl 0.051 0.259 0.000
Cl 0.692 0.713 0.525
Cl 0.848 0.057 0.217
Cl 0.757 0.080 0.529
Cl 0.087 0.558 0.280
Cl 0.249 0.858 0.011
Cl 0.463 0.040 0.788
Cl 0.553 0.404 0.703
Cl 0.553 0.256 0.998
Cl 0.192 0.711 0.528
Cl 0.347 0.058 0.217
Cl 0.257 0.080 0.529
Cl 0.574 0.557 0.280
Cl 0.750 0.855 0.010
Cl 0.963 0.041 0.788
O 0.871 0.378 0.481
O 0.369 0.379 0.484
Na has 6 Cl/O at 2.38–2.99 Å; Cr has 6 Cl/O at 1.87–2.49 Å.
By those neighbours, the Na polyhedra share corners and edges with one another and form sheets; the Cr polyhedra share corners and edges with one another and form chains. All the bonds between cations and anions together form a three-dimensional network.
Volume 23.17 Å³/atom. Energy +34.2 meV/atom above DFT's lowest, where the learned potential had +31.5 above its own lowest of these.
On the final k-mesh, 4×3×2, the largest force is 0.028 eV/Å.
The gap is 1.39 eV, and the smallest direct one 1.41 eV.
The valence top lies at k = (-0.250, 0.333, 0.500) in the calculated cell's axes in the up spin, and is 62% Cr d, 31% O p and 6% Cl p. Its inverse masses along x, y and z are 0.28, 0.01 and 0.10 per electron mass.
The conduction bottom lies at k = (0.500, 0.333, 0.500) in the calculated cell's axes in the up spin, and is 85% Cr d and 13% Cl p. Its inverse masses along x, y and z are -0.36, 0.04 and 0.02 per electron mass.
The net moment's size is 18.00 μB for the 26 atoms, with Cr 2.68 to 2.71 in the atoms' spheres.
The relaxation and the bands in r²SCAN+rVV10 took 31.05 CPU core-hours.

S5, an ordered state, assigned to no polymorph, has 26 atoms in the cell that was calculated.
Its relaxation, from the learned potential's structure, with the volume in Å³/atom, the pressure in GPa, the largest force in eV/Å and the energy in meV/atom above the last step's:
20.742 +0.59 0.180 +0.54
21.159 +0.09 0.175 +1.00
20.791 +0.12 0.026 0.00
Relaxed:
P-1; a 5.987, b 6.004, c 15.361, α 101.2, β 90.5, γ 93.4
Na 2i 0.094 0.449 0.664
Cr 2i 0.491 0.567 0.113
Cr 2i 0.519 0.873 0.766
Cr 2i 0.510 0.782 0.565
Cl 2i 0.264 0.538 0.459
Cl 2i 0.283 0.729 0.868
Cl 2i 0.727 0.126 0.888
Cl 2i 0.289 0.187 0.778
Cl 2i 0.739 0.567 0.781
Cl 2i 0.724 0.660 0.002
Cl 2i 0.774 0.994 0.666
Cl 2i 0.287 0.087 0.555
O 2i 0.630 0.284 0.336
Na has 5 Cl/O at 2.23–2.87 Å; Cr has 6 Cl/O at 1.85–2.45 Å.
By those neighbours, no two Na share an anion; the Cr polyhedra share edges with one another and form sheets. All the bonds between cations and anions together form a three-dimensional network.

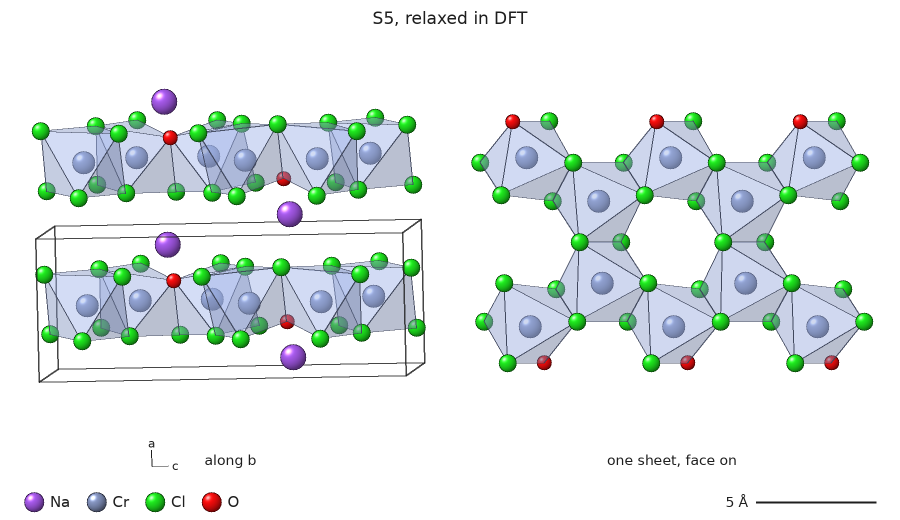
S5, relaxed in DFT, seen along b (left) and as one sheet, face on (right), with its conventional cell outlined. Polyhedra are drawn round Cr, and the bonds of Na are left out.

Volume 20.79 Å³/atom. Energy +3.4 meV/atom above DFT's lowest, where the learned potential had +2.1 above its own lowest of these.
On the final k-mesh, 4×4×2, the largest force is 0.025 eV/Å.
The gap is 1.32 eV, and the smallest direct one 1.36 eV.
The valence top lies at X in the up spin, and is 58% Cr d, 37% O p and 4% Cl p. Its inverse masses along x, y and z are 0.18, 0.08 and 0.04 per electron mass.
The conduction bottom lies at R in the up spin, and is 83% Cr d and 14% Cl p. Its inverse masses along x, y and z are 0.29, 0.36 and 0.08 per electron mass.
The net moment's size is 18.00 μB for the 26 atoms, with O 0.10 and Cr 2.66 to 2.71 in the atoms' spheres.
The relaxation and the bands in r²SCAN+rVV10 took 44.47 CPU core-hours.
The bands nearest the valence top, in eV from it, for the up spin:
Γ: -0.81 -0.78 -0.08 0.00 1.38 1.39 1.44 1.49
X: -0.80 -0.78 -0.09 0.00 1.37 1.37 1.47 1.47
Y: -0.74 -0.73 -0.10 -0.04 1.39 1.41 1.50 1.58
Z: -0.71 -0.66 -0.11 -0.10 1.41 1.43 1.52 1.58
R: -0.77 -0.66 -0.10 -0.06 1.32 1.39 1.42 1.47
T: -0.73 -0.69 -0.10 -0.06 1.32 1.37 1.45 1.50
U: -0.71 -0.66 -0.11 -0.10 1.41 1.43 1.55 1.57
V: -0.77 -0.71 -0.10 -0.04 1.39 1.43 1.51 1.57
0.5 of the way from Γ to X: -0.81 -0.78 -0.09 0.00 1.37 1.38 1.45 1.47
0.5 of the way from Y to Γ: -0.78 -0.75 -0.09 -0.02 1.37 1.44 1.45 1.50
0.5 of the way from Γ to Z: -0.76 -0.72 -0.10 -0.04 1.39 1.42 1.45 1.54
0.5 of the way from R to Γ: -0.78 -0.70 -0.11 -0.05 1.42 1.42 1.50 1.56
0.5 of the way from Γ to T: -0.75 -0.72 -0.11 -0.06 1.42 1.44 1.49 1.56
0.5 of the way from U to Γ: -0.76 -0.72 -0.11 -0.04 1.39 1.42 1.46 1.51
0.5 of the way from Γ to V: -0.79 -0.73 -0.09 -0.02 1.37 1.43 1.47 1.52
The bands nearest the valence top, in eV from it, for the down spin:
Γ: -1.98 -1.97 -1.78 -1.76 2.04 2.18 2.34 2.38
X: -1.99 -1.92 -1.80 -1.77 2.01 2.17 2.35 2.38
Y: -2.04 -1.97 -1.76 -1.70 2.09 2.20 2.33 2.40
Z: -2.03 -1.90 -1.74 -1.72 2.09 2.10 2.17 2.26
R: -2.17 -2.08 -1.80 -1.79 2.12 2.14 2.21 2.26
T: -2.17 -2.04 -1.85 -1.76 2.12 2.14 2.20 2.24
U: -2.04 -1.95 -1.75 -1.69 2.09 2.10 2.19 2.27
V: -2.08 -2.01 -1.76 -1.71 2.08 2.20 2.34 2.39
0.5 of the way from Γ to X: -1.99 -1.94 -1.79 -1.76 2.02 2.18 2.35 2.38
0.5 of the way from Y to Γ: -2.01 -2.00 -1.78 -1.73 2.06 2.19 2.36 2.37
0.5 of the way from Γ to Z: -1.99 -1.97 -1.78 -1.75 2.08 2.15 2.31 2.33
0.5 of the way from R to Γ: -2.09 -1.99 -1.79 -1.71 2.10 2.18 2.30 2.31
0.5 of the way from Γ to T: -2.08 -1.97 -1.79 -1.72 2.10 2.18 2.29 2.32
0.5 of the way from U to Γ: -2.01 -1.98 -1.78 -1.73 2.08 2.15 2.31 2.33
0.5 of the way from Γ to V: -2.06 -1.99 -1.79 -1.73 2.06 2.19 2.36 2.37
The density of states per eV and atom, smeared by 0.1 eV, against the energy in eV from the valence top. An orbital's share counts only what lies in the atoms' spheres. Energies with no states are left out. Columns: total, O p, Cl p, Cr d, up, down.
-6.2: 0.04 0.00 0.01 0.00 0.04 0.00
-6.0: 0.26 0.01 0.07 0.01 0.25 0.01
-5.8: 0.53 0.01 0.14 0.03 0.36 0.17
-5.6: 0.67 0.02 0.19 0.04 0.36 0.32
-5.4: 0.80 0.02 0.22 0.06 0.45 0.34
-5.2: 1.12 0.03 0.31 0.09 0.69 0.42
-5.0: 1.36 0.04 0.40 0.10 0.69 0.67
-4.8: 1.25 0.05 0.36 0.12 0.62 0.63
-4.6: 1.15 0.07 0.32 0.14 0.60 0.55
-4.4: 1.21 0.09 0.34 0.17 0.63 0.58
-4.2: 1.01 0.08 0.28 0.14 0.42 0.59
-4.0: 0.92 0.08 0.26 0.13 0.37 0.55
-3.8: 0.94 0.05 0.28 0.12 0.53 0.41
-3.6: 0.94 0.05 0.30 0.11 0.45 0.49
-3.4: 0.98 0.04 0.32 0.10 0.51 0.47
-3.2: 1.13 0.05 0.39 0.10 0.61 0.52
-3.0: 1.24 0.06 0.43 0.10 0.65 0.59
-2.8: 1.26 0.07 0.44 0.11 0.64 0.62
-2.6: 1.15 0.07 0.40 0.10 0.55 0.59
-2.4: 1.10 0.08 0.39 0.09 0.53 0.57
-2.2: 0.89 0.05 0.34 0.06 0.37 0.52
-2.0: 0.56 0.03 0.19 0.09 0.18 0.38
-1.8: 0.77 0.12 0.11 0.31 0.45 0.31
-1.6: 0.67 0.04 0.10 0.35 0.58 0.09
-1.4: 0.76 0.01 0.11 0.47 0.76 0.00
-1.2: 0.49 0.01 0.07 0.30 0.49 0.00
-1.0: 0.28 0.01 0.03 0.19 0.28 0.00
-0.8: 0.25 0.04 0.02 0.15 0.25 0.00
-0.6: 0.13 0.02 0.01 0.08 0.13 0.00
-0.2: 0.14 0.04 0.00 0.07 0.14 0.00
0.0: 0.23 0.07 0.01 0.11 0.23 0.00
0.2: 0.01 0.00 0.00 0.01 0.01 0.00
1.2: 0.06 0.00 0.01 0.04 0.06 0.00
1.4: 0.56 0.00 0.07 0.37 0.56 0.00
1.6: 0.70 0.00 0.09 0.46 0.70 0.00
1.8: 0.22 0.00 0.03 0.14 0.22 0.00
2.0: 0.17 0.00 0.01 0.12 0.01 0.16
2.2: 0.53 0.01 0.02 0.37 0.10 0.43
2.4: 0.93 0.02 0.04 0.66 0.27 0.66
2.6: 1.06 0.03 0.05 0.75 0.23 0.83
2.8: 1.20 0.02 0.07 0.86 0.16 1.04
3.0: 1.02 0.01 0.06 0.76 0.01 1.01
3.2: 0.46 0.00 0.03 0.35 0.00 0.46
3.4: 0.07 0.01 0.00 0.05 0.00 0.07
3.6: 0.27 0.02 0.01 0.19 0.00 0.27
3.8: 0.33 0.02 0.01 0.23 0.00 0.33
4.0: 0.25 0.02 0.01 0.17 0.00 0.25
4.2: 0.23 0.02 0.01 0.15 0.00 0.23
4.4: 0.01 0.00 0.00 0.01 0.00 0.01
5.4: 0.01 0.00 0.00 0.00 0.01 0.00
5.6: 0.01 0.00 0.00 0.00 0.00 0.01
5.8: 0.03 0.00 0.00 0.00 0.03 0.01
6.0: 0.04 0.00 0.00 0.00 0.03 0.02

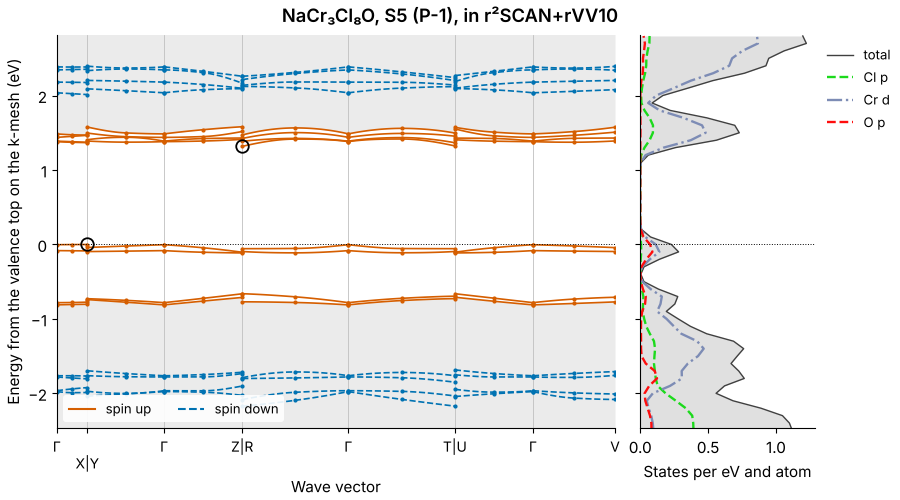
Bands and density of states of S5, in its cell of 26 atoms. The gap is 1.32 eV and indirect. The valence top lies at X with most weight on Cr d, and the conduction bottom at R with most on Cr d. Dots are calculated levels and lines join them in order of energy; only 8 bands round the valence top were kept for each spin, and any others lie in the grey areas. Rings mark the band edges.

S54, an ordered state, has 26 atoms in the cell that was calculated.
Relaxed:
P1; a 6.062, b 6.076, c 15.242, α 79.7, β 88.7, γ 79.0
Na 0.555 0.523 0.323
Na 0.061 0.688 0.995
Cr 0.961 0.379 0.773
Cr 0.977 0.062 0.426
Cr 0.971 0.509 0.545
Cr 0.972 0.145 0.223
Cr 0.466 0.309 0.893
Cr 0.470 0.203 0.096
Cl 0.193 0.977 0.105
Cl 0.738 0.250 0.526
Cl 0.195 0.780 0.545
Cl 0.745 0.782 0.438
Cl 0.204 0.331 0.440
Cl 0.759 0.650 0.660
Cl 0.172 0.240 0.658
Cl 0.210 0.879 0.325
Cl 0.702 0.920 0.212
Cl 0.245 0.390 0.202
Cl 0.231 0.601 0.794
Cl 0.690 0.154 0.773
Cl 0.745 0.424 0.117
Cl 0.672 0.004 0.993
Cl 0.187 0.095 0.877
Cl 0.745 0.539 0.884
O 0.348 0.405 0.996
O 0.841 0.241 0.323
Na has 5 or 6 Cl/O at 2.19–3.02 Å (uncounted ones from 3.11); Cr has 6 Cl/O at 1.85–2.48 Å.
By those neighbours, no two Na share an anion; the Cr polyhedra share edges with one another and form a three-dimensional network. All the bonds between cations and anions together form a three-dimensional network.
Volume 20.86 Å³/atom. Energy +9.8 meV/atom above DFT's lowest, where the learned potential had +8.7 above its own lowest of these.
On the final k-mesh, 4×4×2, the largest force is 0.025 eV/Å.
The gap is 1.38 eV, and the smallest direct one 1.42 eV.
The valence top lies at X in the up spin, and is 59% Cr d, 37% O p and 4% Cl p. Its inverse masses along x, y and z are 0.15, 0.07 and 0.04 per electron mass.
The conduction bottom lies at k = (-0.250, 0.250, 0.000) in the calculated cell's axes in the up spin, and is 82% Cr d and 16% Cl p. Its inverse masses along x, y and z are 0.30, 0.19 and 0.05 per electron mass.
The net moment's size is 18.00 μB for the 26 atoms, with O 0.10 and Cr 2.66 to 2.72 in the atoms' spheres.
The relaxation and the bands in r²SCAN+rVV10 took 2381 s on 60 CPU cores (AMD EPYC).

S588, an ordered state, has 13 atoms in the cell that was calculated.
Relaxed:
Cm; a 12.448, b 3.380, c 14.478, α 90.0, β 114.0, γ 90.0
Na 2a 0.486 0.500 0.468
Cr 2a 0.832 0.500 0.896
Cr 2a 0.662 0.000 0.710
Cr 2a 0.362 0.000 0.212
Cl 2a 0.461 0.500 0.896
Cl 2a 0.506 0.500 0.284
Cl 2a 0.319 0.000 0.353
Cl 2a 0.509 0.500 0.665
Cl 2a 0.669 0.000 0.555
Cl 2a 0.423 0.000 0.076
Cl 2a 0.224 0.500 0.137
Cl 2a 0.693 0.000 0.890
O 2a 0.757 0.500 0.754
Na has 6 Cl at 2.68–2.78 Å; Cr has 6 Cl/O at 1.87–2.48 Å.
By those neighbours, the Na polyhedra share edges with one another and form chains; the Cr polyhedra share corners and edges with one another and form chains. All the bonds between cations and anions together form sheets.
Volume 21.40 Å³/atom. Energy +38.3 meV/atom above DFT's lowest, where the learned potential had +37.0 above its own lowest of these.
On the final k-mesh, 7×4×2, the largest force is 0.012 eV/Å.
The gap is 1.20 eV, and the smallest direct one 1.26 eV.
The valence top lies at 0.25 of the way from Γ to C in the up spin, and is 60% Cr d, 33% O p and 6% Cl p. Its inverse masses along x, y and z are 0.06, 0.42 and 0.00 per electron mass.
The conduction bottom lies at 0.5 of the way from M_2 to D in the up spin, and is 88% Cr d and 10% Cl p. Its inverse masses along x, y and z are 0.78, 1.39 and 0.00 per electron mass.
The net moment's size is 9.00 μB for the 13 atoms, with Cr 2.67 to 2.71 in the atoms' spheres.
The relaxation and the bands in r²SCAN+rVV10 took 9.13 CPU core-hours.

S83, an ordered state, has 26 atoms in the cell that was calculated.
Relaxed:
P-1; a 5.879, b 5.972, c 15.784, α 91.3, β 98.9, γ 102.3
Na 2i 0.274 0.959 0.431
Cr 2i 0.952 0.489 0.890
Cr 2i 0.598 0.522 0.223
Cr 2i 0.684 0.512 0.453
Cl 2i 0.011 0.723 0.555
Cl 2i 0.167 0.244 0.662
Cl 2i 0.777 0.741 0.120
Cl 2i 0.328 0.285 0.115
Cl 2i 0.319 0.751 0.217
Cl 2i 0.870 0.293 0.213
Cl 2i 0.804 0.268 0.998
Cl 2i 0.439 0.301 0.328
O 2i 0.479 0.696 0.478
Na has 6 Cl/O at 2.25–2.90 Å; Cr has 6 Cl/O at 1.87–2.52 Å.
By those neighbours, the Na polyhedra share edges with one another and form chains; the Cr polyhedra share edges with one another and form sheets. All the bonds between cations and anions together form a three-dimensional network.
Volume 20.54 Å³/atom. Energy +11.3 meV/atom above DFT's lowest, where the learned potential had +10.6 above its own lowest of these.
On the final k-mesh, 4×4×2, the largest force is 0.020 eV/Å.
The gap is 1.00 eV, and the smallest direct one 1.05 eV.
The valence top lies at Z in the up spin, and is 63% Cr d, 30% O p and 6% Cl p. Its inverse masses along x, y and z are 0.34, 0.01 and 0.00 per electron mass.
The conduction bottom lies at V_2 in the up spin, and is 82% Cr d and 14% Cl p. Its inverse masses along x, y and z are 0.15, 0.45 and 0.10 per electron mass.
The net moment's size is 18.00 μB for the 26 atoms, with O 0.06 and Cr 2.65 to 2.71 in the atoms' spheres.
The relaxation and the bands in r²SCAN+rVV10 took 36 CPU core-hours.
